# The electronic structure of Ce3Tl2Zn2O9, state by state

The nominal charges in Ce3Tl2Zn2O9 are Ce +4, Tl +1, Zn +2 and O -2. A search with a learned interatomic potential found its low states, of which a few were chosen to stand for the rest. The states were relaxed in DFT (VASP 6.6.1, r²SCAN+rVV10, PAW, a cutoff of 600 eV, no spin-orbit coupling and no U), keeping their symmetry. They were picked by the potential's energies, as the lowest states of the close polymorphs and of some unlike ones, with samples of the orderings, so some low states are left out. The relaxations used a coarser k-mesh than the final energies and bands. A structure is given by its space group, its conventional cell in Å and degrees, and one atom of each site, with its Wyckoff position and fractional coordinates. Wave vectors and meshes refer to the primitive cell that was calculated, which isn't always the one printed. An atom's neighbours are those within 1.2 times the distance of its nearest, with each distance scaled by the two atoms' covalent radii, and any within the sum of those radii.

F1-1, one ordering of polymorph S1, has 64 atoms in the cell that was calculated.
Its relaxation, from the learned potential's structure, with the volume in Å³/atom, the pressure in GPa, the largest force in eV/Å and the energy in meV/atom above the last step's:
14.700 +2.18 0.413 +3.21
14.917 +0.96 0.413 +3.56
14.700 +2.19 0.413 +3.21
14.913 +1.02 0.412 +3.62
14.985 -0.85 0.277 +0.89
14.866 +0.08 0.102 +0.17
14.872 +0.15 0.050 +0.03
14.888 -0.06 0.099 +0.09
14.883 -0.03 0.006 0.00
Relaxed:
P-1; a 7.685, b 7.840, c 15.994, α 84.1, β 83.6, γ 89.9
Ce 1a 0.000 0.000 0.000
Ce 1c 0.000 0.500 0.000
Ce 2i 0.294 0.296 0.831
Ce 2i 0.705 0.223 0.175
Ce 2i 0.220 0.218 0.169
Ce 1e 0.500 0.500 0.000
Ce 1d 0.500 0.000 0.000
Ce 2i 0.210 0.719 0.167
Tl 2i 0.334 0.802 0.597
Tl 2i 0.125 0.179 0.445
Tl 2i 0.364 0.354 0.573
Tl 2i 0.382 0.921 0.349
Zn 2i 0.069 0.517 0.694
Zn 2i 0.599 0.553 0.699
Zn 2i 0.969 0.909 0.318
Zn 2i 0.866 0.407 0.557
O 2i 0.358 0.484 0.420
O 2i 0.194 0.961 0.242
O 2i 0.292 0.557 0.737
O 2i 0.173 0.904 0.718
O 2i 0.273 0.517 0.912
O 2i 0.067 0.566 0.573
O 2i 0.161 0.440 0.250
O 2i 0.021 0.765 0.906
O 2i 0.020 0.269 0.921
O 2i 0.234 0.486 0.082
O 2i 0.230 0.983 0.075
O 2i 0.478 0.231 0.086
O 2i 0.443 0.221 0.256
O 2i 0.559 0.312 0.753
O 2i 0.276 0.023 0.899
O 2i 0.072 0.277 0.751
O 2i 0.941 0.175 0.580
O 2i 0.521 0.266 0.919
Ce has 7 or 8 O at 2.20–2.51 Å; Tl has 3 or 4 O at 2.36–2.91 Å (uncounted ones from 2.95); Zn has 4 O at 1.90–2.10 Å.
By those neighbours, the Ce polyhedra share corners and edges with one another and form sheets; the Tl polyhedra share corners and edges with one another and form chains; the Zn polyhedra share corners and edges with one another and form isolated groups. All the bonds between cations and anions together form a three-dimensional network.

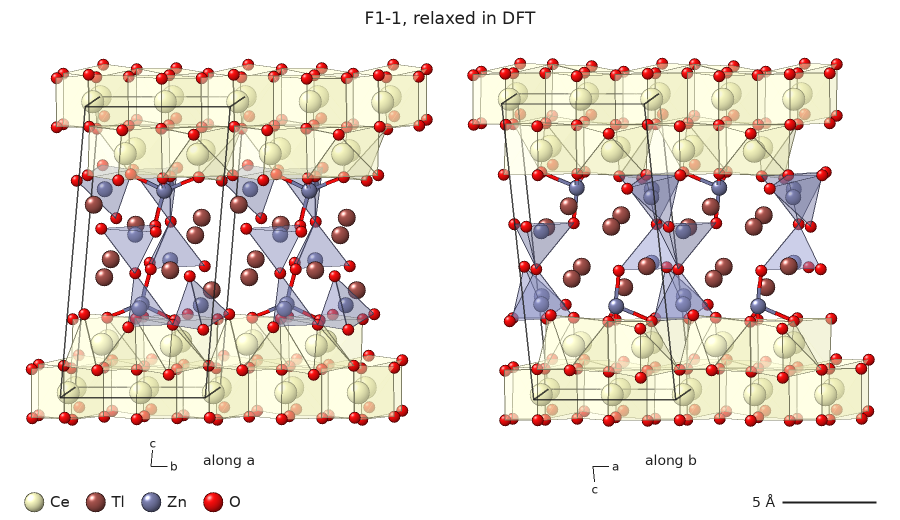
F1-1, relaxed in DFT, seen along a (left) and along b (right), with its conventional cell outlined. Polyhedra are drawn round Ce and Zn where four to nine neighbours enclose it, and the bonds of Tl are left out.

Volume 14.88 Å³/atom. Energy +1.0 meV/atom above DFT's lowest, where the learned potential had +2.2 above its own lowest of these.
On the final k-mesh, 3×3×2, the largest force is 0.015 eV/Å.
The gap is 0.75 eV, and the smallest direct one 0.80 eV.
The valence top lies at k = (-0.333, 0.333, 0.000) in the calculated cell's axes, and is, by the weights at the k-mesh's own edge, 44% O p, 41% Tl s, 5% Zn d, 4% Ce f and 4% Tl p. Its inverse masses along x, y and z are 1.04, 0.97 and 0.04 per electron mass.
The conduction bottom lies at k = (0.000, 0.000, 0.500) in the calculated cell's axes, and is, by the weights at the k-mesh's own edge, 99% Ce f. Its inverse masses along x, y and z are 0.06, 0.26 and 0.01 per electron mass.
The relaxation and the bands in r²SCAN+rVV10 took 36713 s on 16 CPU cores (AMD EPYC), not counting earlier runs of it.
In our DFT code, on that code's own k-mesh, r²SCAN without rVV10 gives a gap of 0.74 eV and the hybrid with 15.0% exact exchange 1.69 eV. That share is 1/ε∞, with ε∞ = 6.68 from r²SCAN's linear response for S1, since this one's own ε∞ wasn't calculated. Adding the shift gives 1.70 eV.
The density of states per eV and atom, smeared by 0.1 eV, against the energy in eV from the valence top. An orbital's share counts only what lies in the atoms' spheres. Energies with no states are left out. Columns: total, O p, Zn d, Ce d, Ce f.
-7.2: 0.07 0.01 0.01 0.00 0.00
-7.0: 0.09 0.01 0.01 0.00 0.00
-6.8: 0.08 0.01 0.02 0.00 0.00
-6.6: 0.31 0.06 0.11 0.00 0.00
-6.4: 0.45 0.09 0.19 0.00 0.00
-6.2: 0.60 0.12 0.33 0.00 0.00
-6.0: 0.83 0.15 0.53 0.00 0.00
-5.8: 0.86 0.13 0.59 0.01 0.00
-5.6: 1.30 0.17 0.94 0.01 0.00
-5.4: 1.11 0.12 0.84 0.01 0.00
-5.2: 0.80 0.08 0.60 0.01 0.00
-5.0: 0.64 0.10 0.38 0.01 0.00
-4.8: 0.60 0.15 0.24 0.02 0.00
-4.6: 0.68 0.25 0.16 0.04 0.01
-4.4: 0.70 0.30 0.10 0.05 0.01
-4.2: 0.72 0.33 0.08 0.05 0.01
-4.0: 0.83 0.40 0.08 0.06 0.01
-3.8: 0.75 0.37 0.06 0.04 0.01
-3.6: 0.76 0.39 0.05 0.04 0.02
-3.4: 0.78 0.40 0.05 0.03 0.02
-3.2: 0.82 0.44 0.05 0.03 0.03
-3.0: 0.80 0.44 0.05 0.03 0.03
-2.8: 0.84 0.47 0.05 0.02 0.05
-2.6: 0.87 0.49 0.05 0.02 0.05
-2.4: 1.05 0.61 0.05 0.02 0.08
-2.2: 1.06 0.62 0.05 0.02 0.08
-2.0: 1.10 0.66 0.06 0.02 0.08
-1.8: 1.14 0.70 0.06 0.02 0.08
-1.6: 1.05 0.64 0.07 0.01 0.07
-1.4: 0.87 0.52 0.08 0.01 0.05
-1.2: 0.60 0.34 0.08 0.00 0.03
-1.0: 0.43 0.24 0.06 0.00 0.01
-0.8: 0.29 0.15 0.03 0.00 0.01
-0.6: 0.20 0.10 0.01 0.00 0.01
-0.4: 0.13 0.06 0.01 0.00 0.00
-0.2: 0.07 0.03 0.00 0.00 0.00
0.0: 0.08 0.03 0.00 0.00 0.00
0.2: 0.01 0.00 0.00 0.00 0.00
0.6: 0.06 0.00 0.00 0.00 0.05
0.8: 0.99 0.01 0.00 0.00 0.94
1.0: 2.86 0.04 0.00 0.01 2.72
1.2: 2.98 0.07 0.00 0.01 2.80
1.4: 3.04 0.15 0.00 0.01 2.77
1.6: 1.97 0.14 0.00 0.01 1.73
1.8: 0.93 0.09 0.00 0.01 0.77
2.0: 0.34 0.04 0.00 0.00 0.24
2.2: 0.10 0.02 0.00 0.00 0.02
2.4: 0.08 0.01 0.00 0.00 0.00
2.6: 0.11 0.02 0.00 0.00 0.00
2.8: 0.11 0.01 0.00 0.00 0.00
3.0: 0.08 0.01 0.00 0.00 0.00
3.2: 0.16 0.02 0.00 0.00 0.00
3.4: 0.15 0.02 0.00 0.00 0.00
3.6: 0.09 0.01 0.00 0.00 0.00
3.8: 0.12 0.02 0.00 0.00 0.00
4.0: 0.13 0.02 0.00 0.00 0.00
4.2: 0.18 0.02 0.00 0.01 0.00
4.4: 0.18 0.02 0.00 0.01 0.00

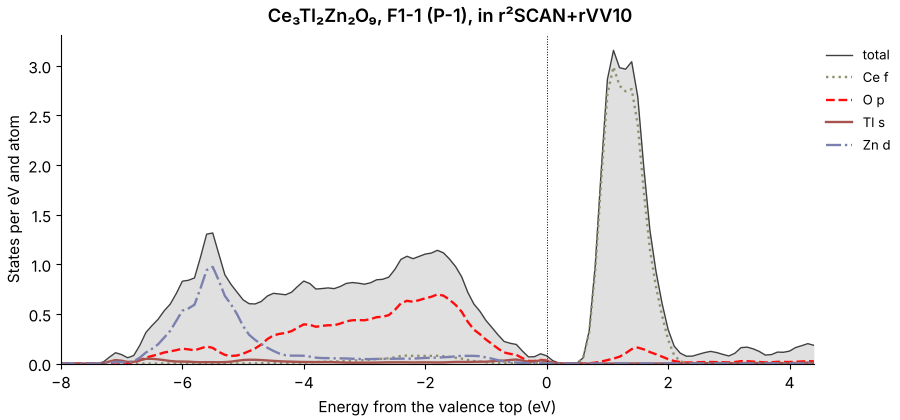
Density of states of F1-1, smeared by 0.1 eV. The gap on the k-mesh is 0.75 eV. The valence top has most weight on O p, and the conduction bottom on Ce f. No bands along a path were calculated for this cell of 64 atoms.

F1-SQS, a special quasirandom structure of polymorph S1, has 64 atoms in the cell that was calculated.
Relaxed:
P1; a 7.698, b 7.771, c 16.735, α 87.6, β 86.3, γ 89.9
Ce 0.152 0.370 0.495
Ce 0.151 0.873 0.498
Ce 0.428 0.651 0.338
Ce 0.871 0.605 0.661
Ce 0.396 0.614 0.651
Ce 0.426 0.122 0.335
Ce 0.663 0.876 0.495
Ce 0.660 0.369 0.491
Ce 0.931 0.134 0.328
Ce 0.381 0.105 0.653
Ce 0.882 0.099 0.663
Ce 0.932 0.639 0.332
Tl 0.639 0.210 0.089
Tl 0.214 0.896 0.175
Tl 0.132 0.805 0.818
Tl 0.781 0.571 0.868
Tl 0.074 0.707 0.020
Tl 0.227 0.413 0.176
Tl 0.074 0.161 0.051
Tl 0.827 0.119 0.893
Zn 0.691 0.857 0.198
Zn 0.383 0.416 0.969
Zn 0.552 0.803 0.010
Zn 0.143 0.307 0.795
Zn 0.598 0.885 0.787
Zn 0.520 0.344 0.785
Zn 0.725 0.400 0.212
Zn 0.360 0.062 0.923
O 0.572 0.927 0.902
O 0.326 0.362 0.710
O 0.461 0.894 0.256
O 0.194 0.139 0.261
O 0.677 0.915 0.084
O 0.414 0.879 0.417
O 0.392 0.192 0.021
O 0.392 0.855 0.730
O 0.163 0.129 0.422
O 0.164 0.627 0.427
O 0.141 0.618 0.594
O 0.396 0.867 0.572
O 0.948 0.435 0.762
O 0.402 0.368 0.559
O 0.953 0.398 0.252
O 0.923 0.879 0.415
O 0.648 0.617 0.577
O 0.124 0.974 0.941
O 0.610 0.562 0.744
O 0.833 0.836 0.741
O 0.902 0.891 0.255
O 0.660 0.615 0.247
O 0.421 0.381 0.396
O 0.195 0.652 0.266
O 0.381 0.639 0.998
O 0.631 0.141 0.744
O 0.671 0.634 0.415
O 0.671 0.124 0.417
O 0.895 0.868 0.579
O 0.890 0.361 0.583
O 0.643 0.111 0.579
O 0.144 0.115 0.582
O 0.916 0.379 0.415
O 0.662 0.179 0.255
O 0.099 0.084 0.747
O 0.334 0.302 0.870
Ce has 7 or 8 O at 2.21–2.62 Å; Tl has 2 to 4 O at 2.29–2.71 Å (uncounted ones from 2.80); Zn has 3 or 4 O at 1.82–2.10 Å.
By those neighbours, the Ce polyhedra share corners and edges with one another and form sheets; the Tl polyhedra share corners with one another and form isolated groups and chains; the Zn polyhedra share corners and edges with one another and form chains. All the bonds between cations and anions together form a three-dimensional network.
Volume 15.60 Å³/atom. Energy +47.8 meV/atom above DFT's lowest, where the learned potential had +46.0 above its own lowest of these.
On the final k-mesh, 3×3×2, the largest force is 0.025 eV/Å.
The gap is 1.13 eV, and the smallest direct one 1.16 eV.
The valence top lies at k = (-0.333, 0.333, 0.500) in the calculated cell's axes, and is, by the weights at the k-mesh's own edge, 47% O p, 33% Tl s, 7% Ce f, 5% Tl p and 4% Zn d. Its inverse masses along x, y and z are 0.05, 0.16 and 0.15 per electron mass.
The conduction bottom lies at k = (0.000, 0.000, 0.000) in the calculated cell's axes, and is, by the weights at the k-mesh's own edge, 99% Ce f. Its inverse masses along x, y and z are 0.07, -0.17 and 0.01 per electron mass.
The relaxation and the bands in r²SCAN+rVV10 took 23663 s on 16 CPU cores (AMD EPYC).
In our DFT code, on that code's own k-mesh, r²SCAN without rVV10 gives a gap of 1.14 eV and the hybrid with 15.0% exact exchange 2.15 eV. That share is 1/ε∞, with ε∞ = 6.68 from r²SCAN's linear response for S1, since this one's own ε∞ wasn't calculated. Adding the shift gives 2.14 eV.

S1, an ordered state, has 64 atoms in the cell that was calculated.
Its relaxation, from the learned potential's structure, with the volume in Å³/atom, the pressure in GPa, the largest force in eV/Å and the energy in meV/atom above the last step's:
14.957 +2.06 0.431 +3.06
15.105 +0.36 0.046 +0.03
15.202 -0.46 0.049 +0.17
15.152 -0.03 0.021 0.00
Relaxed:
P1; a 7.734, b 7.794, c 16.420, α 83.1, β 80.8, γ 89.9
Ce 0.150 0.385 0.494
Ce 0.150 0.892 0.488
Ce 0.460 0.677 0.327
Ce 0.844 0.605 0.663
Ce 0.327 0.600 0.660
Ce 0.457 0.184 0.322
Ce 0.642 0.891 0.493
Ce 0.643 0.385 0.499
Ce 0.949 0.190 0.328
Ce 0.341 0.100 0.659
Ce 0.842 0.081 0.660
Ce 0.942 0.669 0.333
Tl 0.063 0.284 0.837
Tl 0.497 0.233 0.025
Tl 0.761 0.580 0.884
Tl 0.499 0.731 0.066
Tl 0.224 0.570 0.936
Tl 0.767 0.479 0.156
Tl 0.040 0.207 0.065
Tl 0.810 0.971 0.951
Zn 0.278 0.989 0.184
Zn 0.727 0.950 0.192
Zn 0.093 0.826 0.791
Zn 0.543 0.862 0.797
Zn 0.073 0.781 0.112
Zn 0.232 0.446 0.192
Zn 0.503 0.291 0.805
Zn 0.294 0.966 0.937
O 0.468 0.784 0.913
O 0.313 0.342 0.737
O 0.281 0.979 0.064
O 0.211 0.195 0.232
O 0.884 0.929 0.091
O 0.476 0.944 0.239
O 0.110 0.806 0.229
O 0.351 0.821 0.737
O 0.183 0.163 0.403
O 0.182 0.658 0.403
O 0.121 0.617 0.573
O 0.363 0.871 0.572
O 0.060 0.608 0.745
O 0.368 0.365 0.575
O 0.429 0.914 0.405
O 0.923 0.915 0.403
O 0.610 0.619 0.589
O 0.085 0.860 0.908
O 0.682 0.461 0.771
O 0.781 0.820 0.745
O 0.750 0.165 0.244
O 0.730 0.712 0.254
O 0.443 0.464 0.245
O 0.989 0.452 0.255
O 0.215 0.586 0.088
O 0.576 0.102 0.740
O 0.665 0.654 0.420
O 0.670 0.164 0.410
O 0.873 0.870 0.573
O 0.865 0.358 0.594
O 0.617 0.112 0.576
O 0.122 0.118 0.570
O 0.919 0.401 0.422
O 0.430 0.406 0.410
O 0.064 0.064 0.736
O 0.368 0.204 0.910
Ce has 7 or 8 O at 2.14–2.58 Å; Tl has 2 to 4 O at 2.31–2.79 Å (uncounted ones from 2.84); Zn has 4 O at 1.89–2.21 Å.
By those neighbours, the Ce polyhedra share corners and edges with one another and form sheets; the Tl polyhedra share corners and edges with one another and form isolated groups; the Zn polyhedra share corners and edges with one another and form sheets. All the bonds between cations and anions together form a three-dimensional network.

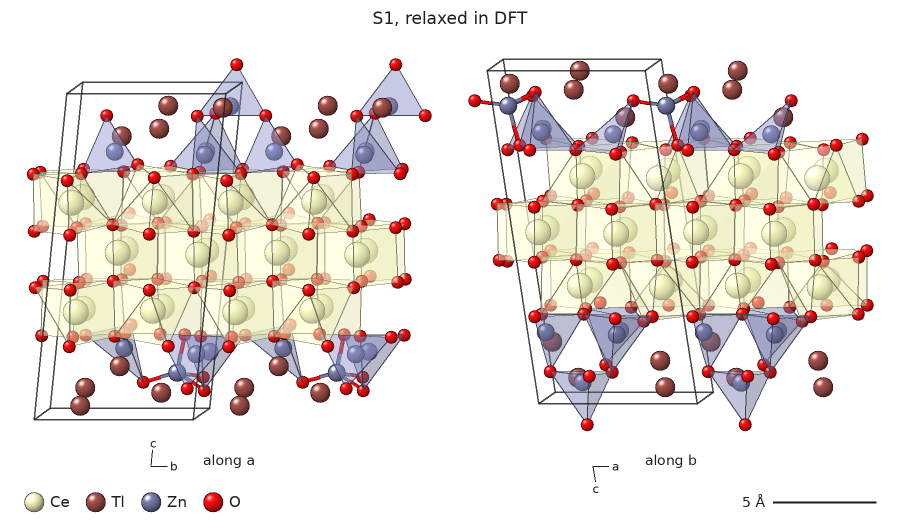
S1, relaxed in DFT, seen along a (left) and along b (right), with its conventional cell outlined. Polyhedra are drawn round Ce and Zn where four to nine neighbours enclose it, and the bonds of Tl are left out.

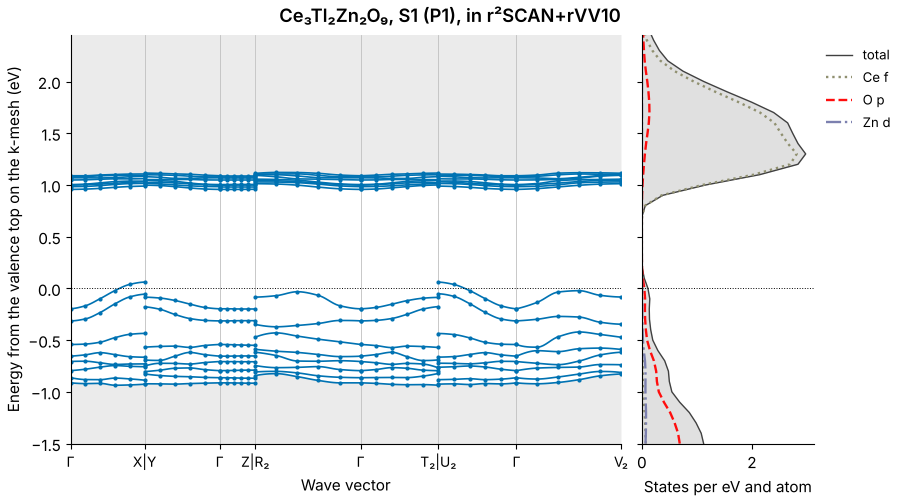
Bands and density of states of S1, in its cell of 64 atoms. The gap is 0.95 eV on the k-mesh, which misses an edge, and 0.90 eV along this path. On the mesh the valence top has most weight on O p, and the conduction bottom on Ce f. Dots are calculated levels and lines join them in order of energy; only 16 bands round the valence top were kept, and any others lie in the grey areas.

S147, an ordered state, has 32 atoms in the cell that was calculated.
Its relaxation, from the learned potential's structure, with the volume in Å³/atom, the pressure in GPa, the largest force in eV/Å and the energy in meV/atom above the last step's:
14.755 +2.13 0.349 +2.98
15.051 +0.65 0.346 +2.87
14.895 +0.12 0.042 +0.16
14.863 +0.16 0.027 +0.05
14.888 -0.10 0.017 0.00
Relaxed:
P1; a 3.839, b 7.784, c 16.118, α 85.1, β 83.2, γ 90.0
Ce 0.326 0.635 0.497
Ce 0.326 0.136 0.498
Ce 0.741 0.359 0.668
Ce 0.911 0.911 0.326
Ce 0.909 0.416 0.330
Ce 0.742 0.853 0.665
Tl 0.623 0.336 0.902
Tl 0.000 0.935 0.094
Tl 0.608 0.788 0.925
Tl 0.042 0.473 0.071
Zn 0.471 0.675 0.200
Zn 0.185 0.083 0.780
Zn 0.178 0.593 0.793
Zn 0.464 0.187 0.216
O 0.951 0.681 0.245
O 0.948 0.175 0.249
O 0.203 0.844 0.744
O 0.198 0.340 0.755
O 0.695 0.092 0.759
O 0.699 0.589 0.753
O 0.451 0.425 0.245
O 0.464 0.935 0.225
O 0.283 0.371 0.583
O 0.287 0.870 0.576
O 0.866 0.149 0.417
O 0.867 0.650 0.414
O 0.373 0.900 0.404
O 0.367 0.400 0.414
O 0.783 0.620 0.583
O 0.782 0.119 0.586
O 0.558 0.685 0.078
O 0.122 0.570 0.915
Ce has 8 O at 2.29–2.52 Å; Tl has 3 to 6 O at 2.49–3.10 Å; Zn has 4 or 5 O at 1.94–2.11 Å.
By those neighbours, the Ce polyhedra share edges with one another and form sheets; the Tl polyhedra share corners and edges with one another and form chains; the Zn polyhedra share corners with one another and form sheets. All the bonds between cations and anions together form a three-dimensional network.

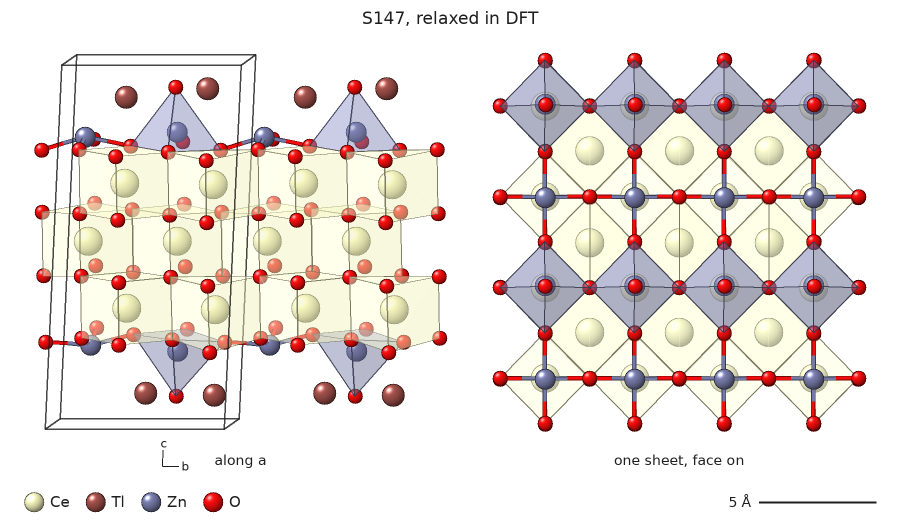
S147, relaxed in DFT, seen along a (left) and as one sheet, face on (right), with its conventional cell outlined. Polyhedra are drawn round Ce and Zn where four to nine neighbours enclose it, and the bonds of Tl are left out.

Volume 14.89 Å³/atom. Energy +13.6 meV/atom above DFT's lowest, where the learned potential had +17.4 above its own lowest of these.
On the final k-mesh, 6×3×2, the largest force is 0.023 eV/Å.
The gap is 0.64 eV, and the smallest direct one 0.65 eV.
The valence top lies at Y, and is, by the weights at the k-mesh's own edge, 70% O p and 27% Zn d. Its inverse masses along x, y and z are 1.31, 1.19 and 0.00 per electron mass.
The conduction bottom lies at Γ, and is, by the weights at the k-mesh's own edge, 99% Ce f. Its inverse masses along x, y and z are 0.08, 0.00 and 0.02 per electron mass.
The relaxation and the bands in r²SCAN+rVV10 took 6114 s on 16 CPU cores (AMD EPYC).
In our DFT code, on that code's own k-mesh, r²SCAN without rVV10 gives a gap of 0.81 eV and the hybrid with 15.0% exact exchange 2.16 eV. That share is 1/ε∞, with ε∞ = 6.68 from r²SCAN's linear response for S1, since this one's own ε∞ wasn't calculated. Adding the shift gives 1.99 eV.
The bands nearest the valence top, in eV from it:
Γ: -1.76 -1.73 -1.59 -1.58 -1.56 -1.35 -0.75 -0.67 0.64 0.70 0.76 0.82 0.83 0.84 0.85 0.87
X: -1.84 -1.82 -1.70 -1.61 -1.43 -1.39 -1.09 -0.94 0.73 0.75 0.81 0.82 0.85 0.85 0.86 0.87
Y: -1.81 -1.74 -1.71 -1.52 -1.13 -1.03 -0.10 0.00 0.65 0.66 0.70 0.74 0.75 0.81 0.81 0.83
Z: -1.74 -1.70 -1.61 -1.58 -1.48 -1.40 -0.76 -0.67 0.64 0.67 0.76 0.82 0.83 0.84 0.85 0.87
R_2: -1.66 -1.63 -1.18 -1.02 -0.79 -0.69 -0.66 -0.54 0.69 0.69 0.70 0.72 0.80 0.82 0.82 0.84
T_2: -1.82 -1.74 -1.71 -1.52 -1.13 -1.03 -0.10 0.00 0.65 0.66 0.70 0.74 0.75 0.81 0.82 0.83
U_2: -1.81 -1.81 -1.70 -1.63 -1.45 -1.34 -1.08 -0.96 0.73 0.75 0.81 0.82 0.85 0.85 0.86 0.87
V_2: -1.66 -1.63 -1.18 -1.02 -0.79 -0.69 -0.66 -0.54 0.69 0.69 0.70 0.72 0.80 0.82 0.82 0.84
0.5 of the way from Γ to X: -1.79 -1.76 -1.68 -1.60 -1.51 -1.37 -0.97 -0.76 0.66 0.76 0.79 0.82 0.83 0.83 0.85 0.88
0.5 of the way from Y to Γ: -1.70 -1.66 -1.60 -1.44 -1.13 -0.85 -0.81 -0.73 0.69 0.70 0.75 0.82 0.82 0.83 0.85 0.87
0.5 of the way from Γ to Z: -1.73 -1.73 -1.59 -1.58 -1.52 -1.37 -0.76 -0.67 0.64 0.69 0.76 0.82 0.83 0.84 0.85 0.87
0.5 of the way from R_2 to Γ: -1.60 -1.58 -1.46 -1.42 -1.20 -0.90 -0.85 -0.80 0.69 0.73 0.74 0.82 0.84 0.85 0.86 0.87
0.5 of the way from Γ to T_2: -1.70 -1.67 -1.59 -1.44 -1.14 -0.85 -0.81 -0.73 0.69 0.70 0.75 0.82 0.82 0.83 0.85 0.87
0.5 of the way from U_2 to Γ: -1.77 -1.75 -1.68 -1.61 -1.47 -1.39 -0.97 -0.77 0.66 0.77 0.79 0.82 0.83 0.83 0.85 0.88
0.5 of the way from Γ to V_2: -1.61 -1.57 -1.46 -1.43 -1.18 -0.88 -0.85 -0.78 0.69 0.73 0.74 0.82 0.84 0.85 0.86 0.87
The density of states per eV and atom, smeared by 0.1 eV, against the energy in eV from the valence top. An orbital's share counts only what lies in the atoms' spheres. Energies with no states are left out. Columns: total, O p, Zn d, Ce d, Ce f, Tl s.
-7.4: 0.05 0.02 0.02 0.00 0.00 0.00
-7.2: 0.13 0.04 0.05 0.00 0.00 0.00
-7.0: 0.30 0.07 0.15 0.00 0.00 0.01
-6.8: 0.59 0.11 0.31 0.00 0.00 0.04
-6.6: 0.77 0.12 0.42 0.00 0.00 0.07
-6.4: 0.74 0.10 0.48 0.00 0.00 0.04
-6.2: 1.03 0.14 0.69 0.01 0.00 0.04
-6.0: 0.90 0.10 0.65 0.01 0.00 0.03
-5.8: 0.79 0.09 0.55 0.01 0.00 0.03
-5.6: 0.82 0.10 0.59 0.01 0.00 0.02
-5.4: 0.66 0.08 0.45 0.01 0.00 0.03
-5.2: 0.41 0.06 0.23 0.01 0.00 0.03
-5.0: 0.50 0.13 0.20 0.02 0.00 0.03
-4.8: 0.67 0.21 0.20 0.03 0.00 0.03
-4.6: 0.82 0.33 0.15 0.05 0.01 0.03
-4.4: 0.86 0.38 0.11 0.06 0.01 0.03
-4.2: 0.87 0.41 0.08 0.06 0.01 0.02
-4.0: 0.74 0.36 0.06 0.04 0.01 0.02
-3.8: 0.67 0.34 0.05 0.03 0.02 0.01
-3.6: 0.81 0.43 0.04 0.03 0.03 0.01
-3.4: 0.87 0.47 0.05 0.03 0.03 0.01
-3.2: 0.71 0.39 0.04 0.02 0.03 0.01
-3.0: 0.91 0.51 0.05 0.03 0.05 0.01
-2.8: 0.76 0.43 0.03 0.02 0.05 0.01
-2.6: 0.75 0.44 0.02 0.02 0.06 0.01
-2.4: 0.94 0.57 0.03 0.02 0.07 0.01
-2.2: 1.09 0.66 0.05 0.02 0.08 0.01
-2.0: 1.26 0.78 0.05 0.02 0.09 0.01
-1.8: 1.36 0.86 0.06 0.02 0.09 0.02
-1.6: 0.97 0.59 0.07 0.01 0.05 0.02
-1.4: 0.51 0.28 0.07 0.00 0.02 0.02
-1.2: 0.32 0.16 0.05 0.00 0.01 0.02
-1.0: 0.20 0.09 0.01 0.00 0.00 0.03
-0.8: 0.26 0.12 0.01 0.00 0.00 0.05
-0.6: 0.17 0.09 0.03 0.00 0.00 0.01
-0.4: 0.11 0.07 0.03 0.00 0.00 0.00
-0.2: 0.04 0.02 0.01 0.00 0.00 0.00
0.0: 0.02 0.01 0.01 0.00 0.00 0.00
0.4: 0.01 0.00 0.00 0.00 0.01 0.00
0.6: 0.54 0.00 0.00 0.00 0.50 0.00
0.8: 2.49 0.03 0.00 0.01 2.35 0.00
1.0: 3.46 0.07 0.00 0.01 3.25 0.00
1.2: 3.46 0.16 0.00 0.01 3.16 0.00
1.4: 1.92 0.15 0.00 0.01 1.68 0.00
1.6: 0.92 0.10 0.00 0.00 0.75 0.00
1.8: 0.44 0.06 0.00 0.00 0.30 0.00
2.0: 0.14 0.02 0.00 0.00 0.04 0.00
2.2: 0.16 0.02 0.00 0.00 0.01 0.01
2.4: 0.12 0.02 0.00 0.00 0.01 0.01
2.6: 0.13 0.02 0.00 0.00 0.00 0.01
2.8: 0.13 0.01 0.00 0.00 0.00 0.00
3.0: 0.16 0.02 0.00 0.00 0.00 0.00
3.2: 0.07 0.01 0.00 0.00 0.00 0.00
3.4: 0.12 0.02 0.00 0.00 0.00 0.00

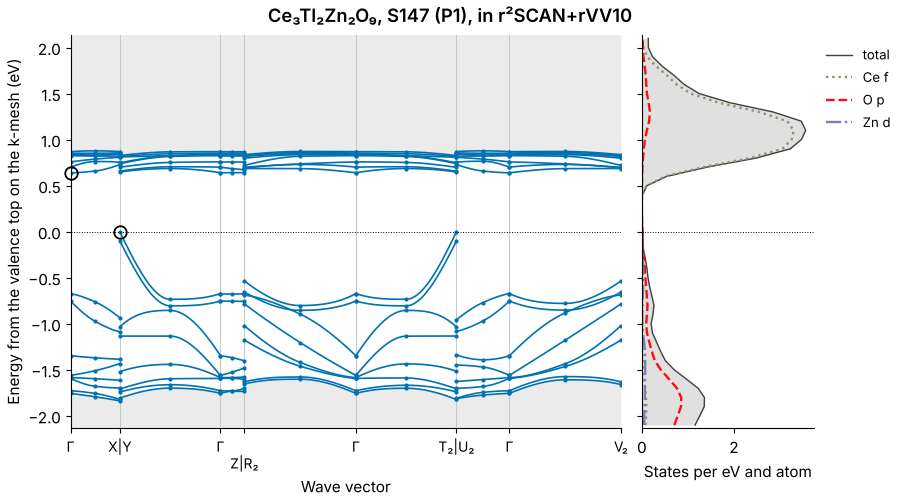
Bands and density of states of S147, in its cell of 32 atoms. The gap is 0.64 eV and indirect. The valence top lies at Y with most weight on O p, and the conduction bottom at Γ with most on Ce f. Dots are calculated levels and lines join them in order of energy; only 16 bands round the valence top were kept, and any others lie in the grey areas. Rings mark the band edges.

S22, an ordered state, has 64 atoms in the cell that was calculated.
Its relaxation, from the learned potential's structure, with the volume in Å³/atom, the pressure in GPa, the largest force in eV/Å and the energy in meV/atom above the last step's:
15.172 +2.01 0.419 +2.95
15.405 +0.96 0.412 +2.85
15.345 +0.51 0.198 +0.61
15.278 +0.14 0.028 0.00
Relaxed:
P1; a 7.706, b 7.791, c 16.798, α 77.1, β 84.3, γ 89.8
Ce 0.071 0.337 0.491
Ce 0.071 0.828 0.498
Ce 0.870 0.161 0.328
Ce 0.787 0.501 0.663
Ce 0.284 0.492 0.656
Ce 0.862 0.667 0.324
Ce 0.579 0.830 0.498
Ce 0.580 0.335 0.492
Ce 0.360 0.668 0.333
Ce 0.283 0.015 0.658
Ce 0.801 0.006 0.659
Ce 0.352 0.149 0.335
Tl 0.994 0.154 0.828
Tl 0.991 0.747 0.034
Tl 0.725 0.445 0.939
Tl 0.889 0.240 0.108
Tl 0.201 0.376 0.948
Tl 0.486 0.194 0.824
Tl 0.194 0.968 0.153
Tl 0.617 0.964 0.985
Zn 0.665 0.515 0.182
Zn 0.128 0.464 0.196
Zn 0.981 0.693 0.796
Zn 0.525 0.668 0.796
Zn 0.451 0.298 0.123
Zn 0.620 0.947 0.198
Zn 0.279 0.810 0.885
Zn 0.413 0.636 0.029
O 0.307 0.858 0.992
O 0.267 0.222 0.732
O 0.622 0.523 0.070
O 0.619 0.691 0.244
O 0.522 0.301 0.234
O 0.875 0.438 0.233
O 0.252 0.446 0.093
O 0.031 0.502 0.738
O 0.599 0.626 0.409
O 0.599 0.120 0.411
O 0.310 0.299 0.567
O 0.301 0.786 0.590
O 0.052 0.538 0.574
O 0.562 0.543 0.573
O 0.847 0.383 0.402
O 0.342 0.381 0.401
O 0.504 0.489 0.736
O 0.451 0.583 0.914
O 0.759 0.212 0.734
O 0.757 0.729 0.746
O 0.148 0.665 0.247
O 0.137 0.213 0.255
O 0.840 0.977 0.244
O 0.387 0.943 0.259
O 0.580 0.104 0.096
O 0.397 0.885 0.776
O 0.084 0.116 0.416
O 0.089 0.629 0.410
O 0.809 0.790 0.579
O 0.808 0.297 0.570
O 0.560 0.040 0.584
O 0.054 0.050 0.575
O 0.341 0.861 0.423
O 0.845 0.868 0.411
O 0.032 0.939 0.736
O 0.059 0.671 0.903
Ce has 7 or 8 O at 2.16–2.59 Å; Tl has 2 to 5 O at 2.35–3.18 Å (uncounted ones from 3.00); Zn has 4 O at 1.90–2.21 Å.
By those neighbours, the Ce polyhedra share corners and edges with one another and form sheets; the Tl polyhedra share corners with one another and form isolated groups, chains and sheets; the Zn polyhedra share corners and edges with one another and form sheets. All the bonds between cations and anions together form a three-dimensional network.

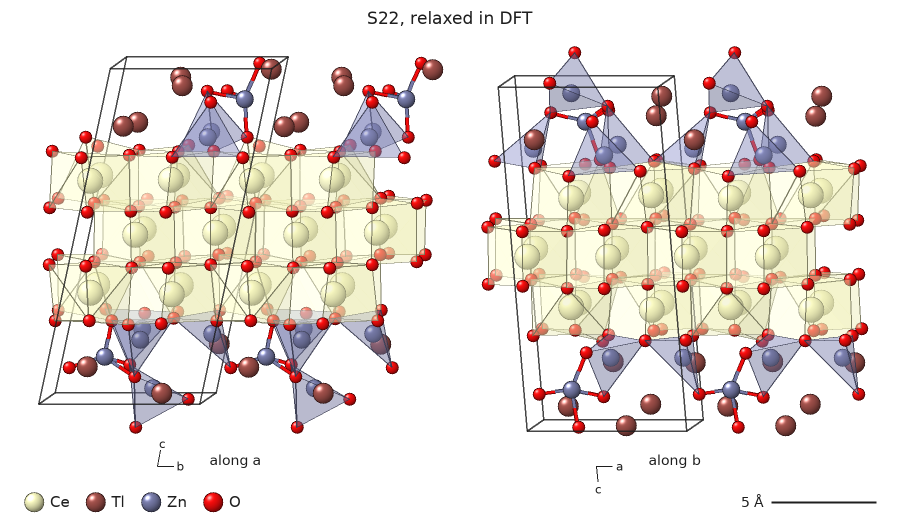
S22, relaxed in DFT, seen along a (left) and along b (right), with its conventional cell outlined. Polyhedra are drawn round Ce and Zn where four to nine neighbours enclose it, and the bonds of Tl are left out.

Volume 15.28 Å³/atom. Energy +7.8 meV/atom above DFT's lowest, where the learned potential had +8.8 above its own lowest of these.
On the final k-mesh, 3×3×2, the largest force is 0.027 eV/Å.
The gap is 0.97 eV, and the smallest direct one 0.99 eV.
The valence top lies at k = (0.000, 0.333, 0.000) in the calculated cell's axes, and is, by the weights at the k-mesh's own edge, 44% O p, 37% Tl s, 6% Ce f, 5% Zn d and 3% Tl p. Its inverse masses along x, y and z are 0.96, 0.12 and 0.11 per electron mass.
The conduction bottom lies at k = (0.000, 0.000, 0.000) in the calculated cell's axes, and is, by the weights at the k-mesh's own edge, 98% Ce f. Its inverse masses along x, y and z are 0.06, 0.12 and 0.01 per electron mass.
The relaxation and the bands in r²SCAN+rVV10 took 29109 s on 16 CPU cores (Intel(R) Xeon(R) Processor @ 2.80GHz), not counting earlier runs of it.
In our DFT code, on that code's own k-mesh, r²SCAN without rVV10 gives a gap of 0.98 eV and the hybrid with 15.0% exact exchange 1.95 eV. That share is 1/ε∞, with ε∞ = 6.68 from r²SCAN's linear response for S1, since this one's own ε∞ wasn't calculated. Adding the shift gives 1.93 eV.
The density of states per eV and atom, smeared by 0.1 eV, against the energy in eV from the valence top. An orbital's share counts only what lies in the atoms' spheres. Energies with no states are left out. Columns: total, O p, Zn d, Ce d, Ce f.
-7.0: 0.05 0.01 0.01 0.00 0.00
-6.8: 0.12 0.02 0.03 0.00 0.00
-6.6: 0.17 0.03 0.06 0.00 0.00
-6.4: 0.34 0.07 0.15 0.00 0.00
-6.2: 0.38 0.08 0.19 0.00 0.00
-6.0: 0.61 0.11 0.37 0.00 0.00
-5.8: 0.93 0.15 0.61 0.00 0.00
-5.6: 1.11 0.16 0.78 0.01 0.00
-5.4: 1.07 0.13 0.80 0.01 0.00
-5.2: 1.06 0.10 0.81 0.01 0.00
-5.0: 0.81 0.07 0.62 0.01 0.00
-4.8: 0.43 0.07 0.24 0.01 0.00
-4.6: 0.51 0.14 0.18 0.02 0.00
-4.4: 0.60 0.22 0.14 0.03 0.00
-4.2: 0.71 0.30 0.10 0.05 0.01
-4.0: 0.81 0.38 0.08 0.06 0.01
-3.8: 0.80 0.38 0.07 0.06 0.01
-3.6: 0.79 0.39 0.06 0.05 0.01
-3.4: 0.73 0.37 0.05 0.04 0.02
-3.2: 0.79 0.41 0.05 0.04 0.02
-3.0: 0.84 0.45 0.05 0.04 0.03
-2.8: 0.78 0.42 0.04 0.03 0.03
-2.6: 0.88 0.49 0.05 0.03 0.04
-2.4: 0.88 0.50 0.04 0.02 0.05
-2.2: 0.92 0.53 0.04 0.02 0.06
-2.0: 1.06 0.62 0.05 0.02 0.08
-1.8: 1.14 0.68 0.06 0.02 0.08
-1.6: 1.20 0.73 0.06 0.02 0.08
-1.4: 1.09 0.67 0.07 0.01 0.07
-1.2: 0.91 0.55 0.08 0.01 0.05
-1.0: 0.62 0.36 0.07 0.00 0.03
-0.8: 0.41 0.22 0.05 0.00 0.02
-0.6: 0.37 0.19 0.05 0.00 0.01
-0.4: 0.23 0.11 0.02 0.00 0.01
-0.2: 0.14 0.05 0.01 0.00 0.01
0.0: 0.07 0.02 0.00 0.00 0.00
0.8: 0.05 0.00 0.00 0.00 0.04
1.0: 0.88 0.01 0.00 0.00 0.83
1.2: 2.33 0.03 0.00 0.01 2.21
1.4: 2.71 0.06 0.00 0.01 2.54
1.6: 2.51 0.10 0.00 0.01 2.30
1.8: 2.18 0.12 0.00 0.01 1.95
2.0: 1.59 0.12 0.00 0.01 1.37
2.2: 0.67 0.06 0.00 0.00 0.54
2.4: 0.28 0.03 0.00 0.00 0.19
2.6: 0.22 0.03 0.00 0.00 0.05
2.8: 0.12 0.02 0.00 0.00 0.01
3.0: 0.15 0.02 0.00 0.00 0.01
3.2: 0.08 0.01 0.00 0.00 0.00
3.4: 0.07 0.01 0.00 0.00 0.00
3.6: 0.12 0.02 0.00 0.00 0.00
3.8: 0.11 0.02 0.00 0.00 0.00
4.0: 0.15 0.02 0.00 0.00 0.00
4.2: 0.13 0.02 0.00 0.00 0.00
4.4: 0.15 0.02 0.00 0.01 0.00
4.6: 0.17 0.02 0.00 0.01 0.00

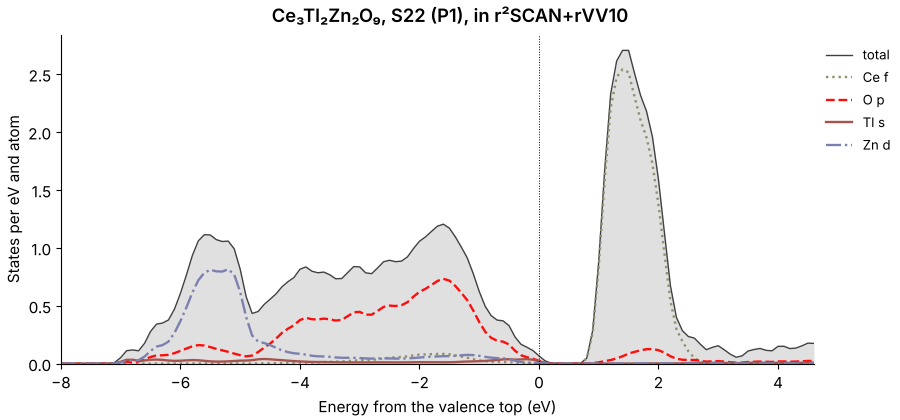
Density of states of S22, smeared by 0.1 eV. The gap on the k-mesh is 0.97 eV. The valence top has most weight on O p, and the conduction bottom on Ce f. No bands along a path were calculated for this cell of 64 atoms.

S27, an ordered state, has 64 atoms in the cell that was calculated.
Its relaxation, from the learned potential's structure, with the volume in Å³/atom, the pressure in GPa, the largest force in eV/Å and the energy in meV/atom above the last step's:
15.041 +2.06 0.410 +3.24
15.041 +2.01 0.410 +3.24
15.252 +0.85 0.435 +3.14
15.174 +0.51 0.143 +0.55
15.142 -0.01 0.105 +0.03
15.156 -0.10 0.036 0.00
Relaxed:
P1; a 7.707, b 7.780, c 16.554, α 83.5, β 79.7, γ 89.9
Ce 0.198 0.851 0.501
Ce 0.686 0.852 0.506
Ce 0.881 0.551 0.665
Ce 0.510 0.142 0.329
Ce 0.514 0.646 0.334
Ce 0.375 0.559 0.671
Ce 0.687 0.351 0.500
Ce 0.199 0.354 0.495
Ce 0.372 0.065 0.668
Ce 0.996 0.652 0.340
Ce 0.003 0.132 0.336
Ce 0.888 0.076 0.661
Tl 0.831 0.922 0.163
Tl 0.330 0.523 0.928
Tl 0.600 0.226 0.045
Tl 0.836 0.562 0.951
Tl 0.551 0.722 0.075
Tl 0.049 0.259 0.838
Tl 0.292 0.979 0.943
Tl 0.092 0.253 0.076
Zn 0.559 0.761 0.801
Zn 0.592 0.291 0.801
Zn 0.290 0.946 0.200
Zn 0.340 0.403 0.192
Zn 0.730 0.965 0.883
Zn 0.094 0.795 0.799
Zn 0.788 0.442 0.199
Zn 0.137 0.653 0.122
O 0.349 0.464 0.074
O 0.789 0.648 0.260
O 0.540 0.759 0.922
O 0.349 0.800 0.754
O 0.685 0.974 0.764
O 0.611 0.548 0.757
O 0.590 0.166 0.910
O 0.500 0.901 0.254
O 0.407 0.829 0.588
O 0.908 0.827 0.597
O 0.715 0.624 0.424
O 0.232 0.628 0.411
O 0.478 0.874 0.420
O 0.478 0.371 0.413
O 0.653 0.577 0.589
O 0.654 0.086 0.588
O 0.535 0.422 0.248
O 0.277 0.863 0.096
O 0.809 0.201 0.252
O 0.269 0.176 0.242
O 0.380 0.280 0.748
O 0.841 0.295 0.740
O 0.080 0.579 0.747
O 0.094 0.033 0.740
O 0.936 0.834 0.898
O 0.181 0.576 0.236
O 0.916 0.338 0.574
O 0.407 0.335 0.582
O 0.234 0.121 0.411
O 0.718 0.117 0.419
O 0.975 0.372 0.407
O 0.969 0.874 0.428
O 0.170 0.087 0.576
O 0.167 0.579 0.580
O 0.044 0.907 0.263
O 0.948 0.520 0.098
Ce has 7 or 8 O at 2.16–2.55 Å; Tl has 2 to 4 O at 2.27–2.74 Å (uncounted ones from 2.83); Zn has 3 or 4 O at 1.90–2.14 Å.
By those neighbours, the Ce polyhedra share corners and edges with one another and form sheets; the Tl polyhedra share corners and edges with one another and form isolated groups and chains; the Zn polyhedra share corners and edges with one another and form sheets. All the bonds between cations and anions together form a three-dimensional network.

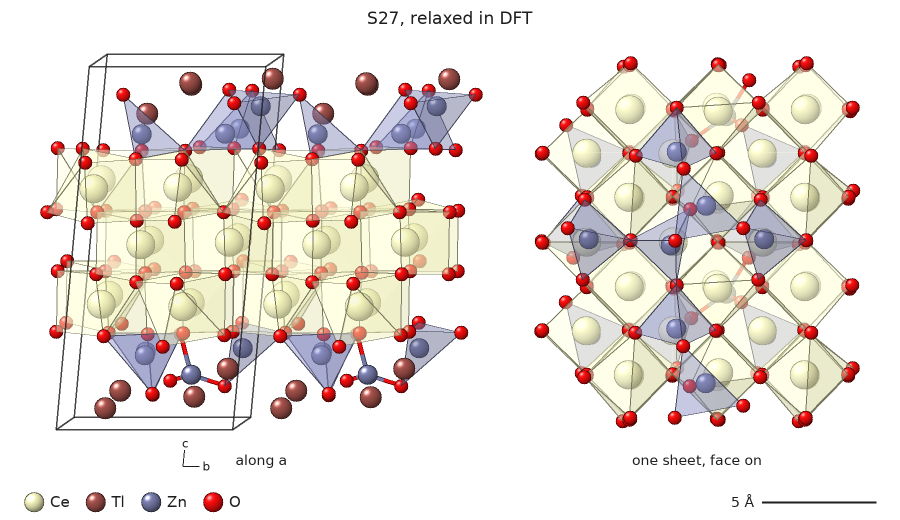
S27, relaxed in DFT, seen along a (left) and as one sheet, face on (right), with its conventional cell outlined. Polyhedra are drawn round Ce and Zn where four to nine neighbours enclose it, and the bonds of Tl are left out.

Volume 15.16 Å³/atom. Energy +8.3 meV/atom above DFT's lowest, where the learned potential had +9.0 above its own lowest of these.
On the final k-mesh, 3×3×2, the largest force is 0.035 eV/Å.
The gap is 0.99 eV, and the smallest direct one 1.02 eV.
The valence top lies at k = (0.000, 0.333, 0.000) in the calculated cell's axes, and is, by the weights at the k-mesh's own edge, 48% O p, 38% Tl s, 5% Zn d and 3% Tl p. Its inverse masses along x, y and z are -0.02, 0.83 and 0.01 per electron mass.
The conduction bottom lies at k = (0.000, 0.000, 0.500) in the calculated cell's axes, and is, by the weights at the k-mesh's own edge, 98% Ce f. Its inverse masses along x, y and z are 0.09, 0.09 and 0.01 per electron mass.
The relaxation and the bands in r²SCAN+rVV10 took 26206 s on 16 CPU cores (AMD EPYC), not counting earlier runs of it.
In our DFT code, on that code's own k-mesh, r²SCAN without rVV10 gives a gap of 0.95 eV and the hybrid with 15.0% exact exchange 1.95 eV. That share is 1/ε∞, with ε∞ = 6.68 from r²SCAN's linear response for S1, since this one's own ε∞ wasn't calculated. Adding the shift gives 1.99 eV.
The density of states per eV and atom, smeared by 0.1 eV, against the energy in eV from the valence top. An orbital's share counts only what lies in the atoms' spheres. Energies with no states are left out. Columns: total, O p, Zn d, Ce d, Ce f.
-7.0: 0.02 0.00 0.00 0.00 0.00
-6.8: 0.12 0.01 0.02 0.00 0.00
-6.6: 0.13 0.02 0.03 0.00 0.00
-6.4: 0.23 0.05 0.09 0.00 0.00
-6.2: 0.51 0.11 0.25 0.00 0.00
-6.0: 0.58 0.11 0.33 0.00 0.00
-5.8: 0.83 0.13 0.55 0.00 0.00
-5.6: 1.15 0.16 0.82 0.01 0.00
-5.4: 1.39 0.16 1.05 0.01 0.00
-5.2: 1.05 0.09 0.82 0.01 0.00
-5.0: 0.71 0.07 0.53 0.01 0.00
-4.8: 0.43 0.08 0.22 0.01 0.00
-4.6: 0.50 0.14 0.16 0.02 0.00
-4.4: 0.63 0.23 0.13 0.04 0.00
-4.2: 0.76 0.33 0.10 0.05 0.01
-4.0: 0.84 0.39 0.08 0.06 0.01
-3.8: 0.76 0.36 0.06 0.05 0.01
-3.6: 0.77 0.38 0.06 0.05 0.01
-3.4: 0.74 0.38 0.05 0.04 0.02
-3.2: 0.76 0.40 0.05 0.03 0.02
-3.0: 0.82 0.44 0.05 0.03 0.03
-2.8: 0.80 0.43 0.05 0.03 0.03
-2.6: 0.85 0.48 0.05 0.02 0.05
-2.4: 0.87 0.49 0.04 0.02 0.05
-2.2: 0.92 0.53 0.04 0.02 0.06
-2.0: 1.05 0.62 0.05 0.02 0.08
-1.8: 1.13 0.68 0.06 0.02 0.08
-1.6: 1.22 0.75 0.06 0.02 0.08
-1.4: 1.12 0.69 0.07 0.01 0.07
-1.2: 0.89 0.53 0.07 0.01 0.05
-1.0: 0.55 0.31 0.06 0.00 0.02
-0.8: 0.44 0.24 0.06 0.00 0.02
-0.6: 0.39 0.20 0.05 0.00 0.02
-0.4: 0.16 0.07 0.02 0.00 0.00
-0.2: 0.14 0.06 0.01 0.00 0.00
0.0: 0.11 0.05 0.00 0.00 0.00
0.2: 0.01 0.00 0.00 0.00 0.00
0.8: 0.03 0.00 0.00 0.00 0.03
1.0: 0.98 0.01 0.00 0.00 0.93
1.2: 2.71 0.04 0.00 0.01 2.57
1.4: 2.66 0.07 0.00 0.01 2.49
1.6: 2.39 0.11 0.00 0.01 2.18
1.8: 2.07 0.12 0.00 0.01 1.85
2.0: 1.48 0.11 0.00 0.01 1.26
2.2: 0.65 0.06 0.00 0.00 0.49
2.4: 0.37 0.04 0.00 0.00 0.21
2.6: 0.12 0.02 0.00 0.00 0.03
2.8: 0.16 0.02 0.00 0.00 0.01
3.0: 0.13 0.02 0.00 0.00 0.00
3.2: 0.07 0.01 0.00 0.00 0.00
3.4: 0.06 0.01 0.00 0.00 0.00
3.6: 0.13 0.02 0.00 0.00 0.00
3.8: 0.06 0.01 0.00 0.00 0.00
4.0: 0.09 0.01 0.00 0.00 0.00
4.2: 0.14 0.02 0.00 0.00 0.00
4.4: 0.15 0.02 0.00 0.01 0.00
4.6: 0.12 0.02 0.00 0.00 0.00

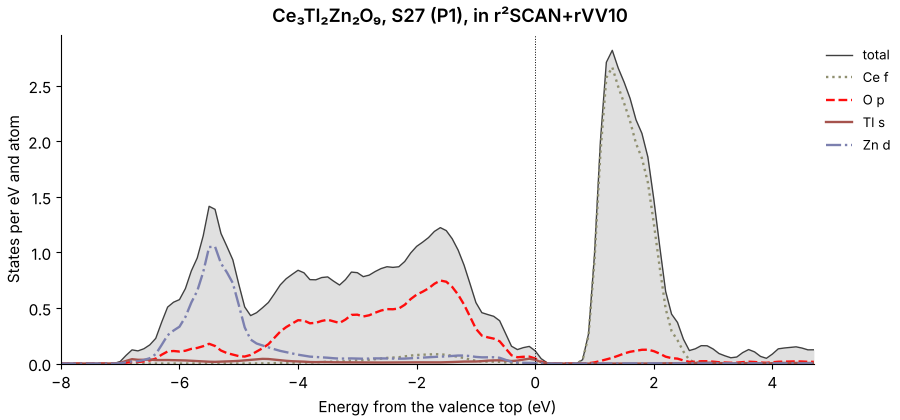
Density of states of S27, smeared by 0.1 eV. The gap on the k-mesh is 0.99 eV. The valence top has most weight on O p, and the conduction bottom on Ce f. No bands along a path were calculated for this cell of 64 atoms.

S33, an ordered state, has 64 atoms in the cell that was calculated.
Its relaxation, from the learned potential's structure, with the volume in Å³/atom, the pressure in GPa, the largest force in eV/Å and the energy in meV/atom above the last step's:
14.693 +2.18 0.395 +3.23
14.849 +0.16 0.077 +0.10
14.877 -0.07 0.049 +0.06
14.873 -0.18 0.033 +0.03
14.834 +0.07 0.024 0.00
Relaxed:
P1; a 7.676, b 7.811, c 16.023, α 95.8, β 96.6, γ 90.0
Ce 0.850 0.684 0.503
Ce 0.847 0.185 0.502
Ce 0.551 0.408 0.330
Ce 0.138 0.967 0.676
Ce 0.638 0.472 0.671
Ce 0.554 0.890 0.337
Ce 0.346 0.686 0.505
Ce 0.346 0.184 0.504
Ce 0.068 0.400 0.334
Ce 0.639 0.965 0.675
Ce 0.139 0.472 0.675
Ce 0.056 0.906 0.336
Tl 0.501 0.827 0.074
Tl 0.206 0.993 0.913
Tl 0.511 0.379 0.102
Tl 0.688 0.532 0.917
Tl 0.224 0.090 0.151
Tl 0.740 0.024 0.939
Tl 0.990 0.395 0.081
Tl 0.205 0.531 0.926
Zn 0.914 0.245 0.786
Zn 0.812 0.094 0.184
Zn 0.259 0.637 0.204
Zn 0.916 0.742 0.803
Zn 0.418 0.243 0.785
Zn 0.968 0.777 0.055
Zn 0.775 0.669 0.201
Zn 0.423 0.745 0.801
O 0.410 0.484 0.759
O 0.658 0.735 0.755
O 0.894 0.009 0.081
O 0.774 0.910 0.255
O 0.008 0.619 0.251
O 0.677 0.285 0.222
O 0.189 0.659 0.085
O 0.912 0.992 0.769
O 0.828 0.915 0.423
O 0.827 0.419 0.410
O 0.618 0.701 0.586
O 0.617 0.201 0.581
O 0.868 0.452 0.585
O 0.369 0.952 0.594
O 0.571 0.162 0.403
O 0.082 0.671 0.420
O 0.158 0.738 0.761
O 0.937 0.768 0.927
O 0.159 0.237 0.759
O 0.408 0.991 0.767
O 0.291 0.403 0.247
O 0.288 0.879 0.257
O 0.550 0.630 0.242
O 0.039 0.146 0.258
O 0.771 0.622 0.080
O 0.657 0.234 0.751
O 0.328 0.919 0.425
O 0.326 0.416 0.419
O 0.117 0.702 0.590
O 0.117 0.202 0.590
O 0.367 0.453 0.589
O 0.868 0.952 0.593
O 0.077 0.166 0.422
O 0.574 0.668 0.416
O 0.907 0.485 0.759
O 0.434 0.746 0.924
Ce has 7 or 8 O at 2.21–2.50 Å; Tl has 2 to 5 O at 2.35–3.04 Å (uncounted ones from 3.01); Zn has 4 or 5 O at 1.90–2.25 Å.
By those neighbours, the Ce polyhedra share corners and edges with one another and form sheets; the Tl polyhedra share corners and edges with one another and form chains; the Zn polyhedra share corners with one another and form sheets. All the bonds between cations and anions together form a three-dimensional network.

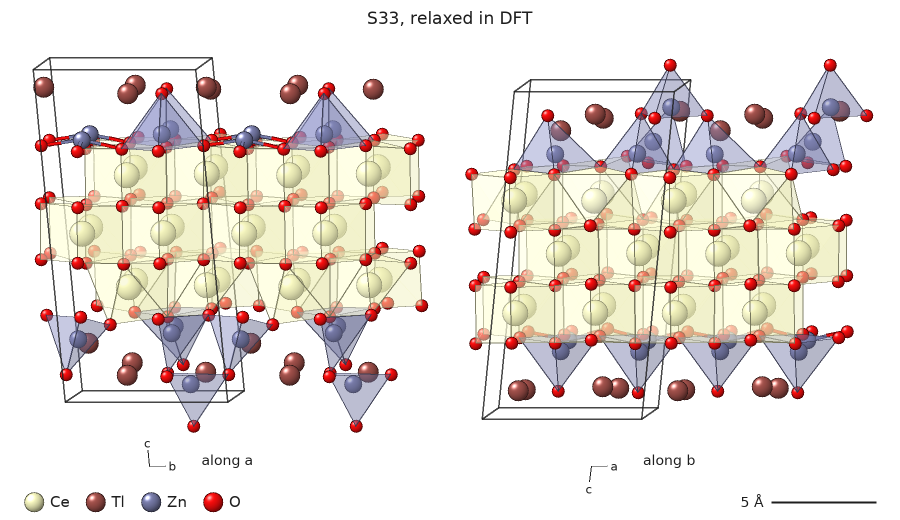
S33, relaxed in DFT, seen along a (left) and along b (right), with its conventional cell outlined. Polyhedra are drawn round Ce and Zn where four to nine neighbours enclose it, and the bonds of Tl are left out.

Volume 14.83 Å³/atom. Energy +7.7 meV/atom above DFT's lowest, where the learned potential had +9.6 above its own lowest of these.
On the final k-mesh, 3×3×2, the largest force is 0.029 eV/Å.
The gap is 0.63 eV, and direct.
The valence top lies at k = (0.000, 0.000, 0.000) in the calculated cell's axes, and is, by the weights at the k-mesh's own edge, 72% O p and 28% Zn d. Its inverse masses along x, y and z are 1.11, 1.47 and 0.00 per electron mass.
The conduction bottom lies at k = (0.000, 0.000, 0.000) in the calculated cell's axes, and is, by the weights at the k-mesh's own edge, 99% Ce f. Its inverse masses along x, y and z are 0.06, 0.18 and 0.00 per electron mass.
The relaxation and the bands in r²SCAN+rVV10 took 20401 s on 16 CPU cores (AMD EPYC), not counting earlier runs of it.
In our DFT code, on that code's own k-mesh, r²SCAN without rVV10 gives a gap of 0.66 eV and the hybrid with 15.0% exact exchange 1.84 eV. That share is 1/ε∞, with ε∞ = 6.68 from r²SCAN's linear response for S1, since this one's own ε∞ wasn't calculated. Adding the shift gives 1.80 eV.
The density of states per eV and atom, smeared by 0.1 eV, against the energy in eV from the valence top. An orbital's share counts only what lies in the atoms' spheres. Energies with no states are left out. Columns: total, O p, Zn d, Ce d, Ce f.
-7.4: 0.02 0.00 0.00 0.00 0.00
-7.2: 0.15 0.03 0.04 0.00 0.00
-7.0: 0.20 0.04 0.07 0.00 0.00
-6.8: 0.44 0.08 0.22 0.00 0.00
-6.6: 0.52 0.09 0.27 0.00 0.00
-6.4: 0.70 0.12 0.41 0.00 0.00
-6.2: 0.99 0.16 0.65 0.01 0.00
-6.0: 0.95 0.12 0.68 0.01 0.00
-5.8: 0.92 0.12 0.65 0.01 0.00
-5.6: 0.92 0.11 0.67 0.01 0.00
-5.4: 0.73 0.08 0.54 0.01 0.00
-5.2: 0.55 0.08 0.33 0.01 0.00
-5.0: 0.59 0.14 0.25 0.02 0.00
-4.8: 0.64 0.21 0.18 0.03 0.00
-4.6: 0.78 0.31 0.14 0.05 0.01
-4.4: 0.78 0.35 0.09 0.05 0.01
-4.2: 0.84 0.40 0.08 0.06 0.01
-4.0: 0.78 0.38 0.06 0.05 0.01
-3.8: 0.73 0.37 0.05 0.04 0.02
-3.6: 0.75 0.40 0.05 0.03 0.02
-3.4: 0.84 0.45 0.05 0.03 0.03
-3.2: 0.77 0.42 0.05 0.03 0.03
-3.0: 0.85 0.47 0.05 0.02 0.05
-2.8: 0.83 0.47 0.04 0.02 0.05
-2.6: 0.88 0.51 0.04 0.02 0.06
-2.4: 0.98 0.58 0.04 0.02 0.08
-2.2: 1.08 0.65 0.05 0.02 0.08
-2.0: 1.19 0.73 0.05 0.02 0.08
-1.8: 1.24 0.77 0.06 0.02 0.08
-1.6: 0.96 0.58 0.07 0.01 0.06
-1.4: 0.55 0.31 0.07 0.00 0.02
-1.2: 0.45 0.24 0.06 0.00 0.01
-1.0: 0.27 0.14 0.03 0.00 0.01
-0.8: 0.18 0.09 0.01 0.00 0.00
-0.6: 0.13 0.07 0.02 0.00 0.00
-0.4: 0.13 0.06 0.02 0.00 0.00
-0.2: 0.03 0.02 0.01 0.00 0.00
0.0: 0.01 0.01 0.00 0.00 0.00
0.4: 0.01 0.00 0.00 0.00 0.01
0.6: 0.57 0.01 0.00 0.00 0.53
0.8: 2.51 0.03 0.00 0.01 2.37
1.0: 3.23 0.06 0.00 0.01 3.03
1.2: 3.32 0.14 0.00 0.01 3.03
1.4: 2.14 0.16 0.00 0.01 1.88
1.6: 1.01 0.10 0.00 0.00 0.82
1.8: 0.43 0.06 0.00 0.00 0.31
2.0: 0.14 0.02 0.00 0.00 0.04
2.2: 0.11 0.02 0.00 0.00 0.01
2.4: 0.15 0.02 0.00 0.00 0.01
2.6: 0.12 0.02 0.00 0.00 0.00
2.8: 0.14 0.02 0.00 0.00 0.00
3.0: 0.10 0.01 0.00 0.00 0.00
3.2: 0.08 0.01 0.00 0.00 0.00
3.4: 0.12 0.02 0.00 0.00 0.00
3.6: 0.13 0.02 0.00 0.00 0.00
3.8: 0.16 0.02 0.00 0.01 0.00
4.0: 0.14 0.02 0.00 0.01 0.00

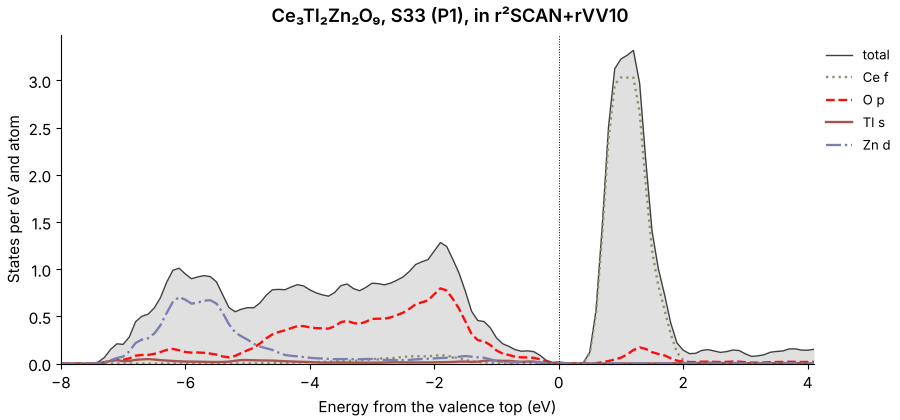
Density of states of S33, smeared by 0.1 eV. The gap on the k-mesh is 0.63 eV. The valence top has most weight on O p, and the conduction bottom on Ce f. No bands along a path were calculated for this cell of 64 atoms.

S40, an ordered state, has 64 atoms in the cell that was calculated.
Its relaxation, from the learned potential's structure, with the volume in Å³/atom, the pressure in GPa, the largest force in eV/Å and the energy in meV/atom above the last step's:
14.661 +2.22 0.381 +3.06
14.840 +0.07 0.048 +0.04
14.849 -0.11 0.015 +0.01
14.832 -0.02 0.021 0.00
Relaxed:
P1; a 7.728, b 7.752, c 16.096, α 83.1, β 82.6, γ 89.9
Ce 0.148 0.385 0.506
Ce 0.145 0.886 0.508
Ce 0.446 0.687 0.342
Ce 0.856 0.592 0.681
Ce 0.347 0.594 0.680
Ce 0.450 0.168 0.335
Ce 0.649 0.883 0.512
Ce 0.649 0.386 0.510
Ce 0.931 0.176 0.339
Ce 0.350 0.093 0.675
Ce 0.855 0.094 0.680
Ce 0.944 0.673 0.341
Tl 0.489 0.195 0.104
Tl 0.816 0.528 0.924
Tl 0.463 0.747 0.059
Tl 0.261 0.519 0.932
Tl 0.762 0.493 0.161
Tl 0.283 0.046 0.913
Tl 0.023 0.204 0.089
Tl 0.796 0.024 0.937
Zn 0.068 0.308 0.805
Zn 0.228 0.912 0.207
Zn 0.747 0.946 0.206
Zn 0.069 0.814 0.808
Zn 0.572 0.816 0.792
Zn 0.042 0.798 0.059
Zn 0.192 0.482 0.191
Zn 0.571 0.315 0.791
O 0.333 0.822 0.762
O 0.330 0.324 0.757
O 0.243 0.965 0.085
O 0.336 0.297 0.227
O 0.995 0.953 0.260
O 0.454 0.950 0.245
O 0.842 0.937 0.090
O 0.076 0.572 0.770
O 0.170 0.154 0.414
O 0.169 0.659 0.427
O 0.376 0.366 0.586
O 0.373 0.865 0.592
O 0.125 0.612 0.596
O 0.037 0.270 0.928
O 0.424 0.906 0.422
O 0.914 0.903 0.427
O 0.623 0.613 0.600
O 0.039 0.792 0.932
O 0.830 0.321 0.763
O 0.827 0.822 0.766
O 0.713 0.177 0.253
O 0.712 0.703 0.262
O 0.234 0.668 0.260
O 0.962 0.437 0.260
O 0.175 0.592 0.081
O 0.577 0.074 0.765
O 0.670 0.654 0.430
O 0.672 0.157 0.425
O 0.877 0.864 0.596
O 0.877 0.364 0.593
O 0.625 0.113 0.595
O 0.126 0.117 0.588
O 0.920 0.407 0.426
O 0.426 0.411 0.409
O 0.084 0.070 0.760
O 0.579 0.567 0.774
Ce has 7 or 8 O at 2.18–2.50 Å; Tl has 2 to 6 O at 2.36–3.09 Å (uncounted ones from 3.12); Zn has 4 or 5 O at 1.90–2.27 Å.
By those neighbours, the Ce polyhedra share corners and edges with one another and form sheets; the Tl polyhedra share corners and edges with one another and form isolated groups and chains; the Zn polyhedra share corners with one another and form sheets. All the bonds between cations and anions together form a three-dimensional network.

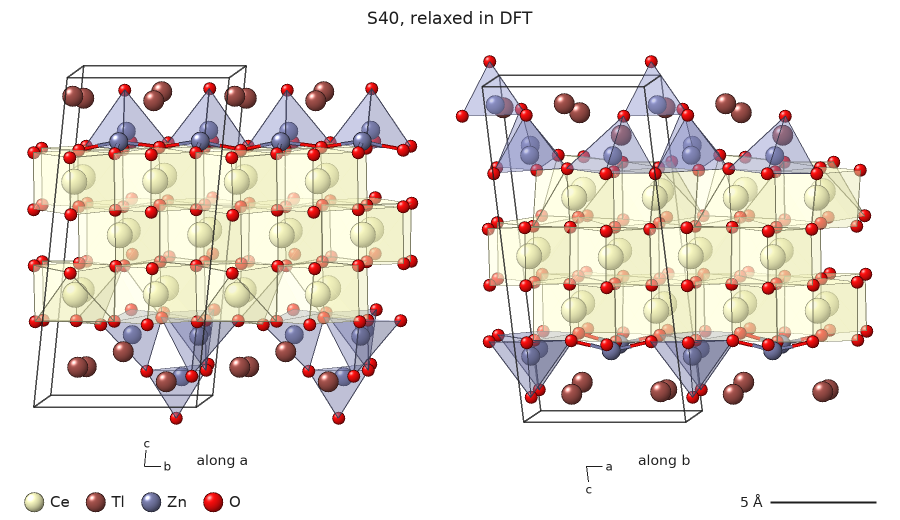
S40, relaxed in DFT, seen along a (left) and along b (right), with its conventional cell outlined. Polyhedra are drawn round Ce and Zn where four to nine neighbours enclose it, and the bonds of Tl are left out.

Volume 14.83 Å³/atom. Energy +8.0 meV/atom above DFT's lowest, where the learned potential had +10.1 above its own lowest of these.
On the final k-mesh, 3×3×2, the largest force is 0.026 eV/Å.
The gap is 0.63 eV, and direct to within rounding.
The valence top lies at k = (0.000, 0.000, 0.000) in the calculated cell's axes, and is, by the weights at the k-mesh's own edge, 71% O p and 27% Zn d. Its inverse masses along x, y and z are 1.13, 1.41 and 0.00 per electron mass.
The conduction bottom lies at k = (0.000, 0.000, 0.500) in the calculated cell's axes, and is, by the weights at the k-mesh's own edge, 99% Ce f. Its inverse masses along x, y and z are 0.10, 0.14 and 0.01 per electron mass.
The relaxation and the bands in r²SCAN+rVV10 took 17119 s on 16 CPU cores (Intel(R) Xeon(R) Processor), not counting earlier runs of it.
In our DFT code, on that code's own k-mesh, r²SCAN without rVV10 gives a gap of 0.66 eV and the hybrid with 15.0% exact exchange 2.00 eV. That share is 1/ε∞, with ε∞ = 6.68 from r²SCAN's linear response for S1, since this one's own ε∞ wasn't calculated. Adding the shift gives 1.96 eV.
The density of states per eV and atom, smeared by 0.1 eV, against the energy in eV from the valence top. An orbital's share counts only what lies in the atoms' spheres. Energies with no states are left out. Columns: total, O p, Zn d, Ce d, Ce f.
-7.4: 0.02 0.01 0.01 0.00 0.00
-7.2: 0.13 0.03 0.04 0.00 0.00
-7.0: 0.20 0.04 0.07 0.00 0.00
-6.8: 0.38 0.07 0.16 0.00 0.00
-6.6: 0.65 0.12 0.35 0.00 0.00
-6.4: 0.71 0.12 0.43 0.00 0.00
-6.2: 0.96 0.15 0.64 0.01 0.00
-6.0: 0.90 0.11 0.65 0.01 0.00
-5.8: 0.99 0.12 0.71 0.01 0.00
-5.6: 0.97 0.10 0.73 0.01 0.00
-5.4: 0.77 0.07 0.58 0.01 0.00
-5.2: 0.51 0.09 0.28 0.01 0.00
-5.0: 0.57 0.14 0.22 0.02 0.00
-4.8: 0.60 0.21 0.15 0.03 0.00
-4.6: 0.76 0.31 0.13 0.05 0.01
-4.4: 0.79 0.36 0.09 0.05 0.01
-4.2: 0.83 0.40 0.07 0.06 0.01
-4.0: 0.76 0.37 0.06 0.05 0.01
-3.8: 0.73 0.37 0.05 0.04 0.02
-3.6: 0.74 0.39 0.05 0.03 0.02
-3.4: 0.86 0.46 0.05 0.03 0.03
-3.2: 0.79 0.43 0.05 0.03 0.03
-3.0: 0.85 0.47 0.05 0.02 0.05
-2.8: 0.84 0.48 0.04 0.02 0.05
-2.6: 0.86 0.50 0.04 0.02 0.06
-2.4: 0.96 0.57 0.04 0.02 0.07
-2.2: 1.07 0.64 0.05 0.02 0.08
-2.0: 1.19 0.74 0.06 0.02 0.08
-1.8: 1.30 0.81 0.07 0.02 0.08
-1.6: 0.89 0.54 0.06 0.01 0.05
-1.4: 0.60 0.34 0.08 0.00 0.03
-1.2: 0.41 0.22 0.06 0.00 0.01
-1.0: 0.26 0.13 0.02 0.00 0.01
-0.8: 0.18 0.08 0.01 0.00 0.00
-0.6: 0.16 0.08 0.02 0.00 0.00
-0.4: 0.12 0.06 0.02 0.00 0.00
-0.2: 0.03 0.02 0.01 0.00 0.00
0.0: 0.01 0.01 0.00 0.00 0.00
0.4: 0.01 0.00 0.00 0.00 0.01
0.6: 0.58 0.01 0.00 0.00 0.54
0.8: 2.50 0.03 0.00 0.01 2.37
1.0: 3.20 0.06 0.00 0.01 3.00
1.2: 3.29 0.14 0.00 0.01 3.01
1.4: 2.17 0.16 0.00 0.01 1.91
1.6: 1.04 0.10 0.00 0.00 0.85
1.8: 0.46 0.06 0.00 0.00 0.32
2.0: 0.11 0.02 0.00 0.00 0.04
2.2: 0.13 0.02 0.00 0.00 0.01
2.4: 0.13 0.02 0.00 0.00 0.01
2.6: 0.16 0.02 0.00 0.00 0.01
2.8: 0.10 0.01 0.00 0.00 0.00
3.0: 0.08 0.01 0.00 0.00 0.00
3.2: 0.09 0.01 0.00 0.00 0.00
3.4: 0.13 0.02 0.00 0.00 0.00
3.6: 0.13 0.02 0.00 0.00 0.00
3.8: 0.14 0.02 0.00 0.01 0.00
4.0: 0.17 0.02 0.00 0.01 0.00

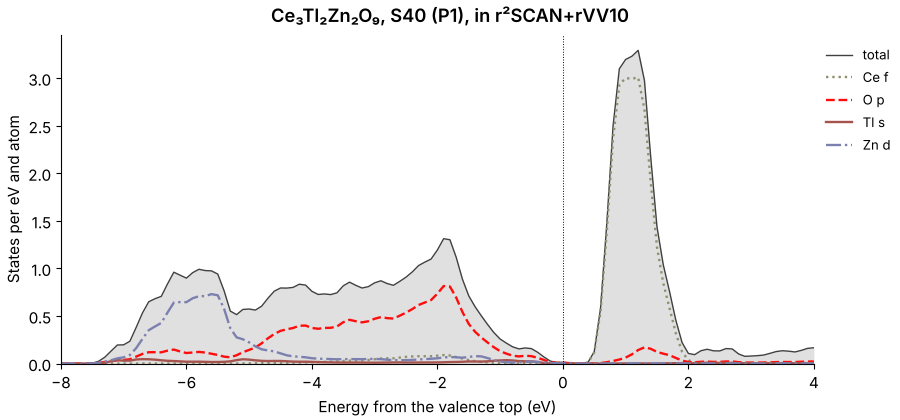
Density of states of S40, smeared by 0.1 eV. The gap on the k-mesh is 0.63 eV. The valence top has most weight on O p, and the conduction bottom on Ce f. No bands along a path were calculated for this cell of 64 atoms.

S44, an ordered state, has 64 atoms in the cell that was calculated.
Its relaxation, from the learned potential's structure, with the volume in Å³/atom, the pressure in GPa, the largest force in eV/Å and the energy in meV/atom above the last step's:
15.047 +2.05 0.411 +3.19
15.266 +0.51 0.431 +3.00
15.176 +0.55 0.148 +0.49
15.167 +0.04 0.042 +0.02
15.216 -0.32 0.040 +0.04
15.191 -0.08 0.013 0.00
Relaxed:
P1; a 7.714, b 7.765, c 16.654, α 100.9, β 96.8, γ 90.1
Ce 0.935 0.672 0.495
Ce 0.936 0.182 0.501
Ce 0.129 0.862 0.331
Ce 0.223 0.498 0.668
Ce 0.724 0.503 0.661
Ce 0.136 0.356 0.327
Ce 0.427 0.179 0.501
Ce 0.425 0.674 0.495
Ce 0.640 0.352 0.334
Ce 0.729 0.980 0.657
Ce 0.216 0.993 0.665
Ce 0.647 0.871 0.337
Tl 0.001 0.823 0.834
Tl 0.061 0.265 0.036
Tl 0.313 0.548 0.929
Tl 0.111 0.773 0.082
Tl 0.779 0.578 0.941
Tl 0.825 0.041 0.162
Tl 0.581 0.315 0.068
Tl 0.358 0.018 0.955
Zn 0.323 0.522 0.189
Zn 0.869 0.571 0.199
Zn 0.018 0.286 0.799
Zn 0.483 0.318 0.799
Zn 0.536 0.732 0.121
Zn 0.371 0.079 0.197
Zn 0.522 0.781 0.795
Zn 0.712 0.127 0.878
O 0.606 0.918 0.901
O 0.732 0.773 0.735
O 0.324 0.513 0.071
O 0.377 0.334 0.245
O 0.488 0.715 0.234
O 0.120 0.590 0.242
O 0.730 0.587 0.096
O 0.973 0.491 0.745
O 0.404 0.391 0.413
O 0.404 0.895 0.412
O 0.699 0.702 0.570
O 0.707 0.218 0.592
O 0.958 0.466 0.581
O 0.447 0.463 0.581
O 0.157 0.636 0.409
O 0.660 0.635 0.404
O 0.509 0.518 0.750
O 0.546 0.341 0.918
O 0.277 0.790 0.744
O 0.245 0.272 0.752
O 0.851 0.364 0.251
O 0.862 0.819 0.257
O 0.155 0.058 0.249
O 0.607 0.079 0.260
O 0.394 0.920 0.095
O 0.599 0.109 0.760
O 0.917 0.899 0.418
O 0.914 0.387 0.414
O 0.203 0.216 0.585
O 0.200 0.706 0.578
O 0.447 0.958 0.582
O 0.959 0.955 0.578
O 0.662 0.153 0.425
O 0.158 0.148 0.416
O 0.984 0.040 0.739
O 0.926 0.272 0.901
Ce has 7 or 8 O at 2.16–2.50 Å; Tl has 2 to 4 O at 2.28–2.77 Å; Zn has 3 or 4 O at 1.91–2.15 Å.
By those neighbours, the Ce polyhedra share corners and edges with one another and form sheets; the Tl polyhedra share corners and edges with one another and form isolated groups and chains; the Zn polyhedra share corners and edges with one another and form sheets. All the bonds between cations and anions together form a three-dimensional network.

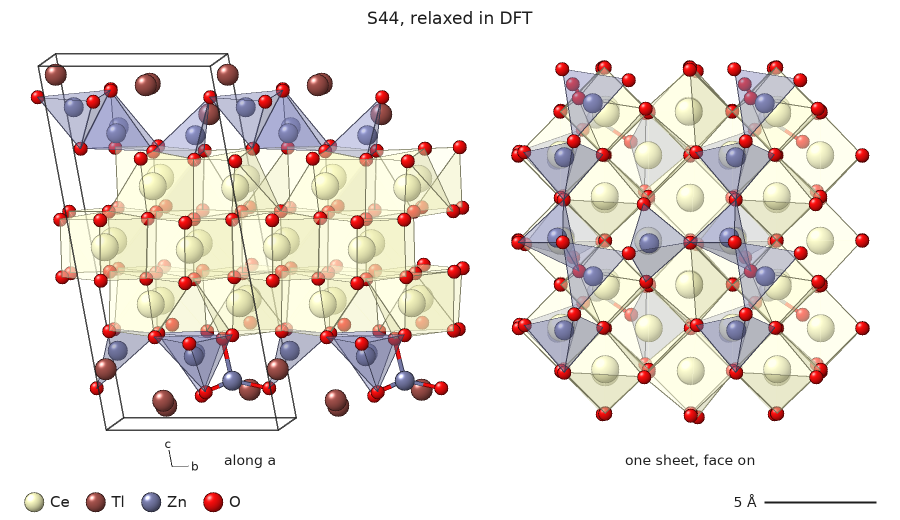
S44, relaxed in DFT, seen along a (left) and as one sheet, face on (right), with its conventional cell outlined. Polyhedra are drawn round Ce and Zn where four to nine neighbours enclose it, and the bonds of Tl are left out.

Volume 15.19 Å³/atom. Energy +10.1 meV/atom above DFT's lowest, where the learned potential had +10.7 above its own lowest of these.
On the final k-mesh, 3×3×2, the largest force is 0.022 eV/Å.
The gap is 0.95 eV, and the smallest direct one 0.97 eV.
The valence top lies at k = (0.333, 0.000, 0.000) in the calculated cell's axes, and is, by the weights at the k-mesh's own edge, 48% O p, 38% Tl s, 5% Zn d, 3% Ce f and 3% Tl p. Its inverse masses along x, y and z are 0.62, 0.04 and 0.10 per electron mass.
The conduction bottom lies at k = (0.000, 0.000, 0.000) in the calculated cell's axes, and is, by the weights at the k-mesh's own edge, 98% Ce f. Its inverse masses along x, y and z are 0.04, 0.16 and 0.02 per electron mass.
The relaxation and the bands in r²SCAN+rVV10 took 5499 s on 60 CPU cores (AMD EPYC), not counting earlier runs of it.
In our DFT code, on that code's own k-mesh, r²SCAN without rVV10 gives a gap of 0.93 eV and the hybrid with 15.0% exact exchange 1.91 eV. That share is 1/ε∞, with ε∞ = 6.68 from r²SCAN's linear response for S1, since this one's own ε∞ wasn't calculated. Adding the shift gives 1.93 eV.
The density of states per eV and atom, smeared by 0.1 eV, against the energy in eV from the valence top. An orbital's share counts only what lies in the atoms' spheres. Energies with no states are left out. Columns: total, O p, Zn d, Ce d, Ce f.
-7.0: 0.04 0.00 0.01 0.00 0.00
-6.8: 0.12 0.01 0.02 0.00 0.00
-6.6: 0.15 0.02 0.04 0.00 0.00
-6.4: 0.25 0.05 0.10 0.00 0.00
-6.2: 0.47 0.10 0.24 0.00 0.00
-6.0: 0.61 0.11 0.35 0.00 0.00
-5.8: 0.92 0.14 0.62 0.01 0.00
-5.6: 1.23 0.16 0.89 0.01 0.00
-5.4: 1.32 0.15 1.01 0.01 0.00
-5.2: 1.03 0.09 0.81 0.01 0.00
-5.0: 0.65 0.07 0.47 0.01 0.00
-4.8: 0.43 0.09 0.19 0.01 0.00
-4.6: 0.50 0.14 0.15 0.02 0.00
-4.4: 0.65 0.25 0.12 0.04 0.00
-4.2: 0.77 0.34 0.10 0.05 0.01
-4.0: 0.79 0.37 0.07 0.06 0.01
-3.8: 0.79 0.38 0.06 0.05 0.01
-3.6: 0.76 0.38 0.05 0.04 0.01
-3.4: 0.71 0.36 0.05 0.03 0.02
-3.2: 0.81 0.43 0.05 0.04 0.02
-3.0: 0.81 0.44 0.05 0.03 0.03
-2.8: 0.76 0.42 0.04 0.02 0.03
-2.6: 0.89 0.50 0.05 0.02 0.05
-2.4: 0.87 0.49 0.05 0.02 0.05
-2.2: 0.93 0.54 0.05 0.02 0.06
-2.0: 1.07 0.63 0.05 0.02 0.08
-1.8: 1.14 0.68 0.06 0.02 0.08
-1.6: 1.26 0.77 0.07 0.02 0.09
-1.4: 1.07 0.66 0.07 0.01 0.07
-1.2: 0.87 0.52 0.07 0.01 0.05
-1.0: 0.53 0.30 0.06 0.00 0.02
-0.8: 0.46 0.25 0.06 0.00 0.02
-0.6: 0.31 0.16 0.04 0.00 0.01
-0.4: 0.15 0.07 0.01 0.00 0.00
-0.2: 0.13 0.05 0.01 0.00 0.00
0.0: 0.12 0.04 0.00 0.00 0.00
0.2: 0.01 0.00 0.00 0.00 0.00
0.8: 0.08 0.00 0.00 0.00 0.07
1.0: 1.26 0.02 0.00 0.00 1.19
1.2: 2.64 0.04 0.00 0.01 2.50
1.4: 2.56 0.07 0.00 0.01 2.39
1.6: 2.41 0.11 0.00 0.01 2.20
1.8: 2.01 0.13 0.00 0.01 1.78
2.0: 1.42 0.11 0.00 0.01 1.19
2.2: 0.65 0.06 0.00 0.00 0.49
2.4: 0.33 0.04 0.00 0.00 0.20
2.6: 0.14 0.02 0.00 0.00 0.03
2.8: 0.16 0.02 0.00 0.00 0.01
3.0: 0.10 0.01 0.00 0.00 0.00
3.2: 0.06 0.01 0.00 0.00 0.00
3.4: 0.07 0.01 0.00 0.00 0.00
3.6: 0.13 0.02 0.00 0.00 0.00
3.8: 0.07 0.01 0.00 0.00 0.00
4.0: 0.15 0.02 0.00 0.00 0.00
4.2: 0.13 0.02 0.00 0.00 0.00
4.4: 0.18 0.02 0.00 0.01 0.00
4.6: 0.21 0.03 0.00 0.02 0.00
4.8: 0.27 0.04 0.00 0.04 0.00
5.0: 0.34 0.05 0.00 0.07 0.01

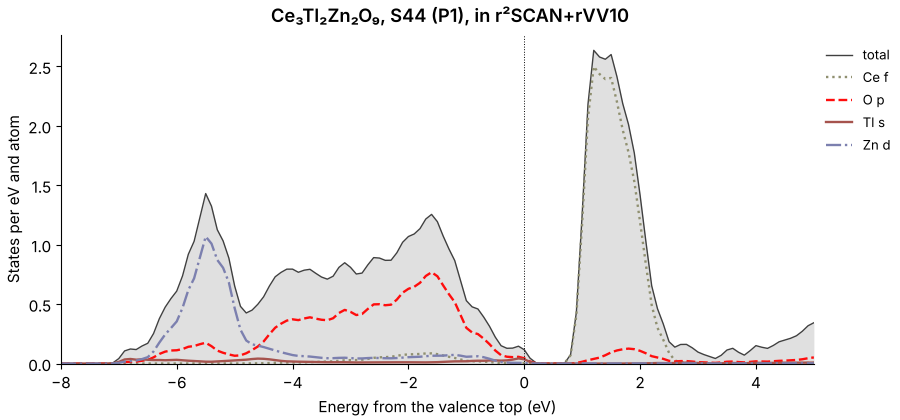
Density of states of S44, smeared by 0.1 eV. The gap on the k-mesh is 0.95 eV. The valence top has most weight on O p, and the conduction bottom on Ce f. No bands along a path were calculated for this cell of 64 atoms.

S45, an ordered state, has 64 atoms in the cell that was calculated.
Its relaxation, from the learned potential's structure, with the volume in Å³/atom, the pressure in GPa, the largest force in eV/Å and the energy in meV/atom above the last step's:
15.111 +2.05 0.430 +2.97
15.323 +1.20 0.422 +2.88
15.281 +0.22 0.133 +0.28
15.214 -0.41 0.104 +0.06
15.068 +0.36 0.152 +0.77
15.158 +0.35 0.058 +0.07
15.186 +0.08 0.022 0.00
Relaxed:
P1; a 7.715, b 7.751, c 16.429, α 83.9, β 84.2, γ 90.0
Ce 0.939 0.987 0.505
Ce 0.940 0.482 0.499
Ce 0.140 0.694 0.668
Ce 0.221 0.272 0.333
Ce 0.720 0.262 0.339
Ce 0.149 0.197 0.672
Ce 0.432 0.484 0.500
Ce 0.430 0.984 0.505
Ce 0.651 0.206 0.664
Ce 0.727 0.782 0.341
Ce 0.214 0.773 0.335
Ce 0.658 0.689 0.664
Tl 0.998 0.072 0.171
Tl 0.972 0.958 0.987
Tl 0.347 0.359 0.041
Tl 0.138 0.631 0.908
Tl 0.808 0.417 0.049
Tl 0.845 0.398 0.836
Tl 0.578 0.084 0.945
Tl 0.314 0.816 0.082
Zn 0.343 0.946 0.812
Zn 0.883 0.903 0.800
Zn 0.014 0.573 0.200
Zn 0.472 0.522 0.197
Zn 0.555 0.701 0.886
Zn 0.390 0.392 0.801
Zn 0.513 0.071 0.201
Zn 0.700 0.772 0.126
O 0.543 0.575 0.080
O 0.723 0.037 0.263
O 0.357 0.868 0.927
O 0.391 0.168 0.753
O 0.510 0.782 0.767
O 0.136 0.909 0.759
O 0.753 0.839 0.905
O 0.960 0.335 0.253
O 0.413 0.218 0.586
O 0.412 0.712 0.588
O 0.701 0.005 0.429
O 0.707 0.503 0.409
O 0.959 0.248 0.417
O 0.447 0.252 0.419
O 0.165 0.970 0.591
O 0.668 0.967 0.594
O 0.502 0.297 0.251
O 0.920 0.666 0.099
O 0.271 0.028 0.256
O 0.239 0.546 0.249
O 0.868 0.143 0.747
O 0.878 0.688 0.744
O 0.171 0.448 0.751
O 0.623 0.430 0.740
O 0.419 0.487 0.902
O 0.589 0.708 0.241
O 0.924 0.713 0.582
O 0.922 0.221 0.584
O 0.204 0.501 0.415
O 0.202 0.005 0.422
O 0.448 0.757 0.418
O 0.960 0.756 0.422
O 0.669 0.463 0.575
O 0.166 0.461 0.584
O 0.981 0.778 0.262
O 0.583 0.986 0.096
Ce has 7 or 8 O at 2.14–2.54 Å; Tl has 2 to 4 O at 2.37–2.76 Å; Zn has 4 O at 1.90–2.19 Å.
By those neighbours, the Ce polyhedra share corners and edges with one another and form sheets; the Tl polyhedra share corners and edges with one another and form isolated groups; the Zn polyhedra share corners and edges with one another and form sheets. All the bonds between cations and anions together form a three-dimensional network.

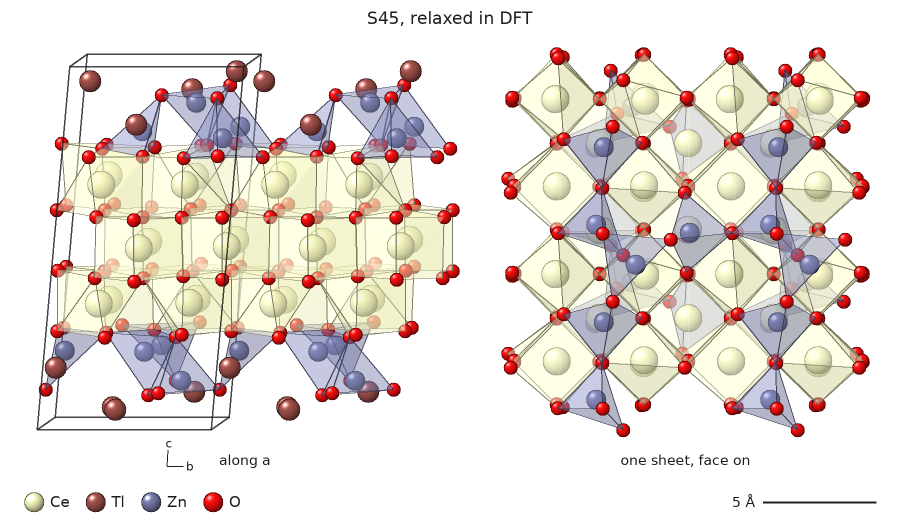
S45, relaxed in DFT, seen along a (left) and as one sheet, face on (right), with its conventional cell outlined. Polyhedra are drawn round Ce and Zn, and the bonds of Tl are left out.

Volume 15.19 Å³/atom. Energy +10.2 meV/atom above DFT's lowest, where the learned potential had +10.7 above its own lowest of these.
On the final k-mesh, 3×3×2, the largest force is 0.026 eV/Å.
The gap is 1.00 eV, and the smallest direct one 1.03 eV.
The valence top lies at k = (0.333, 0.333, 0.500) in the calculated cell's axes, and is, by the weights at the k-mesh's own edge, 52% O p, 32% Tl s, 6% Zn d and 4% Tl p. Its inverse masses along x, y and z are 0.58, 0.70 and 0.02 per electron mass.
The conduction bottom lies at k = (0.000, 0.000, 0.500) in the calculated cell's axes, and is, by the weights at the k-mesh's own edge, 98% Ce f. Its inverse masses along x, y and z are 0.05, 0.18 and 0.01 per electron mass.
The relaxation and the bands in r²SCAN+rVV10 took 23044 s on 16 CPU cores (Intel(R) Xeon(R) Processor @ 2.80GHz), not counting earlier runs of it.
In our DFT code, on that code's own k-mesh, r²SCAN without rVV10 gives a gap of 0.98 eV and the hybrid with 15.0% exact exchange 1.95 eV. That share is 1/ε∞, with ε∞ = 6.68 from r²SCAN's linear response for S1, since this one's own ε∞ wasn't calculated. Adding the shift gives 1.98 eV.
The density of states per eV and atom, smeared by 0.1 eV, against the energy in eV from the valence top. An orbital's share counts only what lies in the atoms' spheres. Energies with no states are left out. Columns: total, O p, Zn d, Ce d, Ce f.
-7.0: 0.04 0.00 0.01 0.00 0.00
-6.8: 0.12 0.01 0.02 0.00 0.00
-6.6: 0.13 0.02 0.03 0.00 0.00
-6.4: 0.22 0.04 0.08 0.00 0.00
-6.2: 0.39 0.09 0.18 0.00 0.00
-6.0: 0.49 0.10 0.27 0.00 0.00
-5.8: 0.67 0.11 0.43 0.00 0.00
-5.6: 1.13 0.16 0.79 0.01 0.00
-5.4: 1.49 0.18 1.12 0.01 0.00
-5.2: 1.08 0.10 0.83 0.01 0.00
-5.0: 0.83 0.08 0.62 0.01 0.00
-4.8: 0.50 0.08 0.29 0.01 0.00
-4.6: 0.47 0.12 0.17 0.02 0.00
-4.4: 0.66 0.23 0.15 0.03 0.00
-4.2: 0.76 0.33 0.10 0.05 0.01
-4.0: 0.83 0.38 0.08 0.06 0.01
-3.8: 0.78 0.37 0.06 0.05 0.01
-3.6: 0.75 0.37 0.06 0.05 0.01
-3.4: 0.71 0.36 0.05 0.03 0.02
-3.2: 0.78 0.41 0.05 0.04 0.02
-3.0: 0.83 0.44 0.05 0.03 0.03
-2.8: 0.78 0.42 0.05 0.03 0.03
-2.6: 0.88 0.49 0.05 0.02 0.05
-2.4: 0.87 0.49 0.05 0.02 0.05
-2.2: 0.90 0.51 0.05 0.02 0.06
-2.0: 1.04 0.61 0.05 0.02 0.08
-1.8: 1.12 0.67 0.06 0.02 0.08
-1.6: 1.24 0.75 0.06 0.02 0.08
-1.4: 1.15 0.71 0.07 0.02 0.07
-1.2: 0.87 0.53 0.07 0.01 0.05
-1.0: 0.57 0.33 0.06 0.00 0.03
-0.8: 0.39 0.21 0.05 0.00 0.02
-0.6: 0.44 0.23 0.06 0.00 0.02
-0.4: 0.21 0.10 0.02 0.00 0.01
-0.2: 0.15 0.07 0.01 0.00 0.00
0.0: 0.13 0.06 0.01 0.00 0.00
0.2: 0.01 0.00 0.00 0.00 0.00
0.8: 0.03 0.00 0.00 0.00 0.03
1.0: 0.86 0.01 0.00 0.00 0.81
1.2: 2.52 0.04 0.00 0.01 2.39
1.4: 2.51 0.06 0.00 0.01 2.35
1.6: 2.52 0.10 0.00 0.01 2.32
1.8: 2.09 0.12 0.00 0.01 1.87
2.0: 1.54 0.11 0.00 0.01 1.32
2.2: 0.83 0.07 0.00 0.00 0.65
2.4: 0.38 0.04 0.00 0.00 0.25
2.6: 0.14 0.02 0.00 0.00 0.04
2.8: 0.12 0.02 0.00 0.00 0.01
3.0: 0.14 0.02 0.00 0.00 0.00
3.2: 0.12 0.02 0.00 0.00 0.00
3.4: 0.09 0.01 0.00 0.00 0.00
3.6: 0.10 0.01 0.00 0.00 0.00
3.8: 0.12 0.01 0.00 0.00 0.00
4.0: 0.13 0.02 0.00 0.00 0.00
4.2: 0.13 0.02 0.00 0.00 0.00
4.4: 0.10 0.01 0.00 0.00 0.00
4.6: 0.15 0.02 0.00 0.01 0.00

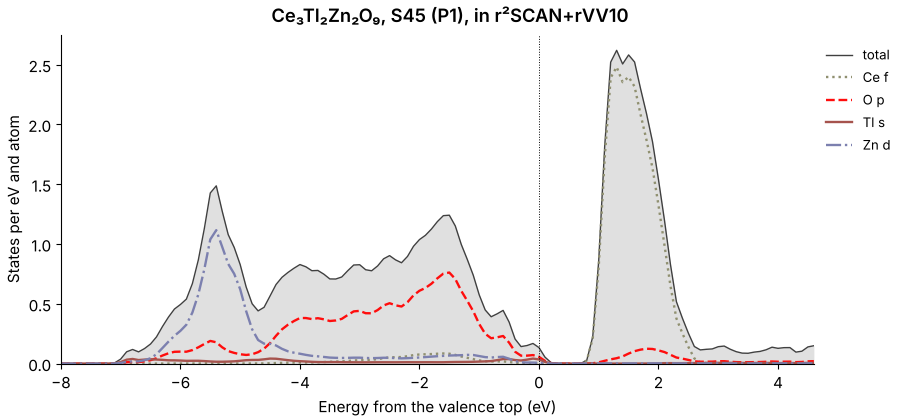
Density of states of S45, smeared by 0.1 eV. The gap on the k-mesh is 1.00 eV. The valence top has most weight on O p, and the conduction bottom on Ce f. No bands along a path were calculated for this cell of 64 atoms.

S84, an ordered state, has 64 atoms in the cell that was calculated.
Its relaxation, from the learned potential's structure, with the volume in Å³/atom, the pressure in GPa, the largest force in eV/Å and the energy in meV/atom above the last step's:
14.654 +2.18 0.369 +3.35
14.654 +2.17 0.369 +3.35
14.746 +0.59 0.176 +0.54
14.751 +0.33 0.091 +0.07
14.809 -0.14 0.093 +0.04
14.806 -0.07 0.027 0.00
Relaxed:
P1; a 7.718, b 7.745, c 16.069, α 83.4, β 83.2, γ 89.8
Ce 0.159 0.375 0.508
Ce 0.158 0.879 0.504
Ce 0.448 0.663 0.336
Ce 0.869 0.586 0.678
Ce 0.360 0.586 0.679
Ce 0.450 0.170 0.330
Ce 0.656 0.879 0.506
Ce 0.653 0.374 0.510
Ce 0.947 0.180 0.338
Ce 0.362 0.085 0.676
Ce 0.869 0.086 0.677
Ce 0.943 0.654 0.345
Tl 0.479 0.208 0.102
Tl 0.831 0.522 0.923
Tl 0.479 0.750 0.058
Tl 0.280 0.514 0.929
Tl 0.763 0.501 0.161
Tl 0.296 0.043 0.913
Tl 0.025 0.212 0.088
Tl 0.817 0.017 0.939
Zn 0.081 0.303 0.803
Zn 0.236 0.942 0.202
Zn 0.732 0.942 0.197
Zn 0.084 0.808 0.807
Zn 0.588 0.810 0.791
Zn 0.066 0.785 0.060
Zn 0.217 0.492 0.202
Zn 0.588 0.308 0.791
O 0.347 0.815 0.757
O 0.347 0.318 0.758
O 0.252 0.968 0.080
O 0.189 0.156 0.250
O 0.931 0.900 0.410
O 0.480 0.965 0.225
O 0.867 0.925 0.091
O 0.089 0.565 0.769
O 0.184 0.151 0.421
O 0.179 0.641 0.428
O 0.385 0.355 0.589
O 0.387 0.859 0.584
O 0.136 0.607 0.596
O 0.056 0.269 0.926
O 0.429 0.898 0.409
O 0.670 0.148 0.424
O 0.632 0.605 0.601
O 0.052 0.783 0.932
O 0.843 0.315 0.760
O 0.846 0.818 0.758
O 0.746 0.157 0.253
O 0.725 0.712 0.264
O 0.201 0.718 0.262
O 0.979 0.445 0.259
O 0.208 0.584 0.086
O 0.591 0.064 0.767
O 0.671 0.643 0.431
O 0.442 0.434 0.246
O 0.888 0.858 0.584
O 0.888 0.356 0.592
O 0.635 0.104 0.595
O 0.136 0.104 0.592
O 0.923 0.395 0.426
O 0.432 0.401 0.416
O 0.098 0.064 0.762
O 0.596 0.563 0.778
Ce has 7 or 8 O at 2.20–2.55 Å; Tl has 2 to 5 O at 2.43–3.10 Å (uncounted ones from 3.08); Zn has 4 or 5 O at 1.89–2.09 Å.
By those neighbours, the Ce polyhedra share corners and edges with one another and form sheets; the Tl polyhedra share corners, edges and faces with one another and form chains; the Zn polyhedra share corners with one another and form sheets. All the bonds between cations and anions together form a three-dimensional network.

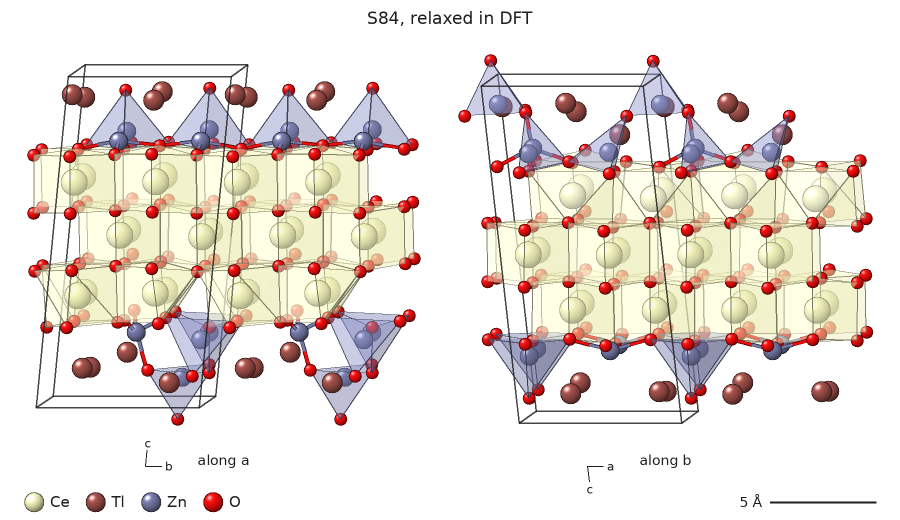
S84, relaxed in DFT, seen along a (left) and along b (right), with its conventional cell outlined. Polyhedra are drawn round Ce and Zn where four to nine neighbours enclose it, and the bonds of Tl are left out.

Volume 14.81 Å³/atom. Energy +11.5 meV/atom above DFT's lowest, where the learned potential had +14.2 above its own lowest of these.
On the final k-mesh, 3×3×2, the largest force is 0.029 eV/Å.
The gap is 0.66 eV, and direct to within rounding.
The valence top lies at k = (0.000, 0.000, 0.000) in the calculated cell's axes, and is, by the weights at the k-mesh's own edge, 70% O p and 27% Zn d. Its inverse masses along x, y and z are 0.98, 1.36 and 0.00 per electron mass.
The conduction bottom lies at k = (0.000, 0.000, 0.500) in the calculated cell's axes, and is, by the weights at the k-mesh's own edge, 98% Ce f. Its inverse masses along x, y and z are 0.05, 0.18 and 0.08 per electron mass.
The relaxation and the bands in r²SCAN+rVV10 took 36330 s on 16 CPU cores (AMD EPYC), not counting earlier runs of it.
In our DFT code, on that code's own k-mesh, r²SCAN without rVV10 gives a gap of 0.70 eV and the hybrid with 15.0% exact exchange 1.86 eV. That share is 1/ε∞, with ε∞ = 6.68 from r²SCAN's linear response for S1, since this one's own ε∞ wasn't calculated. Adding the shift gives 1.82 eV.
The density of states per eV and atom, smeared by 0.1 eV, against the energy in eV from the valence top. An orbital's share counts only what lies in the atoms' spheres. Energies with no states are left out. Columns: total, O p, Zn d, Ce d, Ce f.
-7.4: 0.02 0.01 0.01 0.00 0.00
-7.2: 0.11 0.02 0.03 0.00 0.00
-7.0: 0.19 0.04 0.06 0.00 0.00
-6.8: 0.30 0.06 0.12 0.00 0.00
-6.6: 0.65 0.12 0.34 0.00 0.00
-6.4: 0.73 0.13 0.44 0.00 0.00
-6.2: 0.87 0.13 0.57 0.00 0.00
-6.0: 0.93 0.12 0.66 0.01 0.00
-5.8: 1.07 0.13 0.77 0.01 0.00
-5.6: 0.95 0.09 0.72 0.01 0.00
-5.4: 0.79 0.07 0.60 0.01 0.00
-5.2: 0.45 0.06 0.27 0.01 0.00
-5.0: 0.52 0.12 0.21 0.02 0.00
-4.8: 0.61 0.19 0.18 0.03 0.00
-4.6: 0.71 0.28 0.13 0.04 0.01
-4.4: 0.81 0.36 0.09 0.05 0.01
-4.2: 0.86 0.41 0.07 0.06 0.01
-4.0: 0.78 0.38 0.06 0.05 0.01
-3.8: 0.72 0.36 0.05 0.04 0.02
-3.6: 0.72 0.37 0.05 0.03 0.02
-3.4: 0.86 0.46 0.05 0.03 0.03
-3.2: 0.79 0.43 0.05 0.03 0.03
-3.0: 0.81 0.45 0.05 0.02 0.04
-2.8: 0.89 0.50 0.04 0.02 0.06
-2.6: 0.82 0.47 0.04 0.02 0.05
-2.4: 0.96 0.57 0.04 0.02 0.08
-2.2: 1.09 0.65 0.05 0.02 0.08
-2.0: 1.15 0.71 0.05 0.02 0.08
-1.8: 1.30 0.81 0.06 0.02 0.09
-1.6: 1.00 0.62 0.06 0.01 0.06
-1.4: 0.64 0.37 0.07 0.00 0.03
-1.2: 0.42 0.23 0.06 0.00 0.01
-1.0: 0.29 0.15 0.03 0.00 0.01
-0.8: 0.21 0.10 0.01 0.00 0.01
-0.6: 0.15 0.08 0.02 0.00 0.00
-0.4: 0.15 0.07 0.02 0.00 0.00
-0.2: 0.06 0.03 0.01 0.00 0.00
0.0: 0.02 0.01 0.00 0.00 0.00
0.4: 0.01 0.00 0.00 0.00 0.01
0.6: 0.44 0.00 0.00 0.00 0.41
0.8: 2.17 0.03 0.00 0.01 2.05
1.0: 3.03 0.06 0.00 0.01 2.85
1.2: 2.96 0.11 0.00 0.01 2.72
1.4: 2.53 0.16 0.00 0.01 2.25
1.6: 1.34 0.11 0.00 0.01 1.13
1.8: 0.61 0.07 0.00 0.00 0.46
2.0: 0.27 0.04 0.00 0.00 0.14
2.2: 0.12 0.02 0.00 0.00 0.02
2.4: 0.15 0.02 0.00 0.00 0.01
2.6: 0.13 0.02 0.00 0.00 0.00
2.8: 0.09 0.01 0.00 0.00 0.00
3.0: 0.09 0.01 0.00 0.00 0.00
3.2: 0.11 0.02 0.00 0.00 0.00
3.4: 0.14 0.02 0.00 0.00 0.00
3.6: 0.09 0.01 0.00 0.00 0.00
3.8: 0.16 0.02 0.00 0.01 0.00
4.0: 0.19 0.03 0.00 0.01 0.00

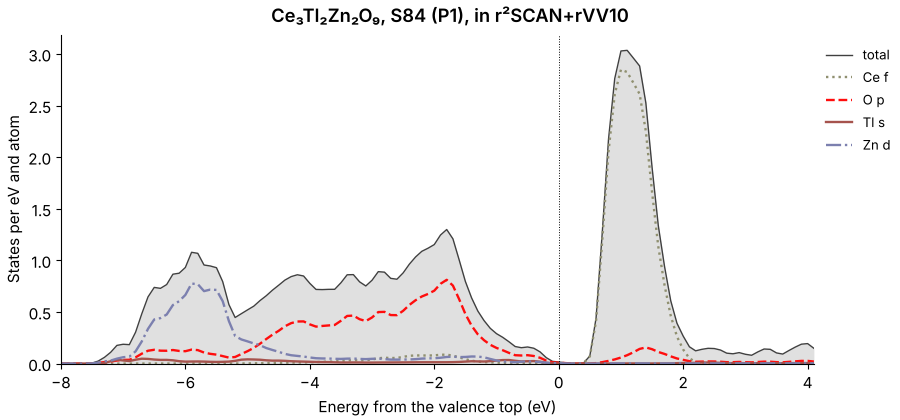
Density of states of S84, smeared by 0.1 eV. The gap on the k-mesh is 0.66 eV. The valence top has most weight on O p, and the conduction bottom on Ce f. No bands along a path were calculated for this cell of 64 atoms.
